# The electronic structure of Y2Si3Se3F30, state by state

The nominal charges in Y2Si3Se3F30 are Y +3, Si +4, Se +4 and F -1. A search with a learned interatomic potential found its low states, of which a few were chosen to stand for the rest. The states were relaxed in DFT (VASP 6.6.1, r²SCAN+rVV10, PAW, a cutoff of 600 eV, no spin-orbit coupling and no U), keeping their symmetry. They were picked by the potential's energies, as the lowest states of the close polymorphs and of some unlike ones, with samples of the orderings, so some low states are left out. The relaxations used a coarser k-mesh than the final energies and bands. A structure is given by its space group, its conventional cell in Å and degrees, and one atom of each site, with its Wyckoff position and fractional coordinates. Wave vectors and meshes refer to the primitive cell that was calculated, which isn't always the one printed. An atom's neighbours are those within 1.2 times the distance of its nearest, with each distance scaled by the two atoms' covalent radii, and any within the sum of those radii.

F1-1, one ordering of polymorph F1, has 38 atoms in the cell that was calculated.
Its relaxation, from the learned potential's structure, with the volume in Å³/atom, the pressure in GPa, the largest force in eV/Å and the energy in meV/atom above the last step's:
14.510 +1.97 1.177 +4.03
14.222 +2.44 1.185 +3.86
14.226 +0.18 0.141 +0.47
14.192 -0.14 0.145 +0.48
14.194 -0.07 0.121 +0.26
14.132 +0.17 0.270 +0.80
14.150 +0.07 0.055 +0.06
14.138 -0.01 0.077 +0.12
14.131 +0.01 0.035 0.00
Relaxed:
P1; a 6.241, b 7.607, c 11.556, α 85.2, β 85.3, γ 79.9
Y 0.450 0.190 0.971
Y 0.024 0.543 0.056
Si 0.302 0.781 0.334
Si 0.907 0.061 0.094
Si 0.565 0.669 0.922
Se 0.129 0.764 0.712
Se 0.363 0.246 0.629
Se 0.952 0.303 0.360
F 0.531 0.062 0.583
F 0.128 0.002 0.726
F 0.552 0.382 0.610
F 0.840 0.659 0.885
F 0.892 0.457 0.460
F 0.347 0.976 0.341
F 0.300 0.788 0.591
F 0.491 0.174 0.777
F 0.833 0.102 0.954
F 0.969 0.032 0.231
F 0.506 0.707 0.785
F 0.880 0.287 0.101
F 0.494 0.648 0.388
F 0.082 0.756 0.403
F 0.304 0.304 0.480
F 0.295 0.736 0.205
F 0.893 0.825 0.644
F 0.131 0.536 0.666
F 0.311 0.360 0.113
F 0.691 0.309 0.329
F 0.943 0.522 0.247
F 0.929 0.134 0.469
F 0.538 0.890 0.939
F 0.930 0.838 0.083
F 0.161 0.372 0.913
F 0.592 0.443 0.910
F 0.636 0.074 0.133
F 0.172 0.050 0.046
F 0.641 0.620 0.060
F 0.297 0.678 0.967
Y has 8 F at 2.18–2.39 Å; Si has 4 or 6 F at 1.56–1.72 Å; Se has 4 F at 1.69–2.02 Å.
By those neighbours, the Y polyhedra share edges with one another and form isolated groups; no two Si share an anion; no two Se share an anion. All the bonds between cations and anions together form isolated groups and sheets.

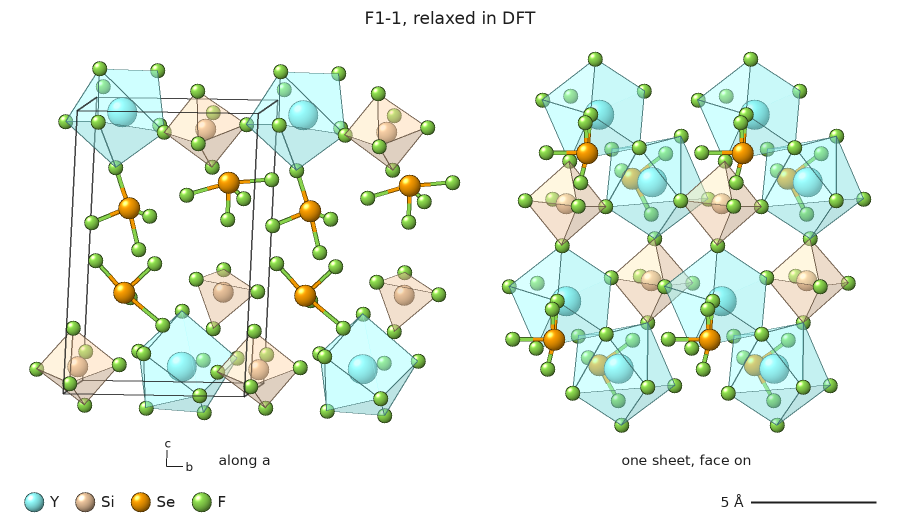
F1-1, relaxed in DFT, seen along a (left) and as one sheet, face on (right), with its conventional cell outlined. Polyhedra are drawn round Y and Si.

Volume 14.13 Å³/atom. Energy +2.4 meV/atom above DFT's lowest, where the learned potential had 0.0 above its own lowest of these.
On the final k-mesh, 4×3×2, the largest force is 0.035 eV/Å.
The gap is 5.60 eV, and the smallest direct one 5.61 eV.
The valence top lies at k = (0.000, 0.000, 0.500) in the calculated cell's axes, and is 73% F p, 14% Se s and 10% Se p. Its inverse masses along x, y and z are 0.08, 0.81 and 0.03 per electron mass.
The conduction bottom lies at k = (0.250, 0.000, 0.000) in the calculated cell's axes, and is 55% Se p, 30% F p, 9% Se d and 4% F s. Its inverse masses along x, y and z are 0.04, 0.26 and 0.02 per electron mass.
The relaxation and the bands in r²SCAN+rVV10 took 19.13 CPU core-hours.
In our DFT code, on that code's own k-mesh, r²SCAN without rVV10 gives a gap of 5.62 eV and the hybrid with 48.6% exact exchange 10.08 eV. That share is 1/ε∞, with ε∞ = 2.06 from r²SCAN's linear response for F2-1, since this one's own ε∞ wasn't calculated. Adding the shift gives 10.06 eV.
The density of states per eV and atom, smeared by 0.1 eV, against the energy in eV from the valence top. An orbital's share counts only what lies in the atoms' spheres. Energies with no states are left out. Columns: total, F p, Si s, Si p, Se p.
-7.4: 0.02 0.01 0.00 0.00 0.00
-7.2: 0.18 0.10 0.04 0.00 0.00
-7.0: 0.29 0.17 0.06 0.00 0.00
-6.8: 0.04 0.02 0.01 0.00 0.00
-6.6: 0.05 0.03 0.01 0.00 0.00
-6.4: 0.41 0.24 0.04 0.00 0.05
-6.2: 0.40 0.23 0.01 0.00 0.07
-6.0: 0.55 0.33 0.00 0.00 0.11
-5.8: 0.36 0.21 0.00 0.00 0.07
-5.6: 0.17 0.10 0.00 0.01 0.02
-5.4: 0.61 0.37 0.00 0.03 0.07
-5.2: 0.58 0.36 0.00 0.03 0.05
-5.0: 0.42 0.28 0.00 0.04 0.01
-4.8: 0.44 0.31 0.00 0.04 0.00
-4.6: 0.59 0.41 0.00 0.06 0.00
-4.4: 0.41 0.29 0.00 0.04 0.00
-4.2: 0.03 0.02 0.00 0.00 0.00
-4.0: 0.25 0.17 0.00 0.00 0.00
-3.8: 0.70 0.51 0.00 0.00 0.00
-3.6: 1.07 0.80 0.00 0.00 0.00
-3.4: 1.07 0.82 0.00 0.00 0.00
-3.2: 0.95 0.73 0.00 0.00 0.00
-3.0: 1.01 0.79 0.00 0.00 0.00
-2.8: 0.98 0.77 0.00 0.00 0.00
-2.6: 0.90 0.71 0.00 0.00 0.00
-2.4: 0.96 0.76 0.00 0.00 0.00
-2.2: 1.08 0.86 0.00 0.00 0.00
-2.0: 1.05 0.85 0.00 0.00 0.00
-1.8: 1.65 1.36 0.00 0.00 0.00
-1.6: 1.49 1.24 0.00 0.00 0.00
-1.4: 1.26 1.05 0.00 0.00 0.00
-1.2: 0.96 0.81 0.00 0.00 0.00
-1.0: 0.86 0.72 0.00 0.00 0.00
-0.8: 0.82 0.67 0.00 0.00 0.01
-0.6: 0.56 0.45 0.00 0.00 0.01
-0.4: 0.29 0.22 0.00 0.00 0.01
-0.2: 0.16 0.11 0.00 0.00 0.01
0.0: 0.09 0.06 0.00 0.00 0.01
0.2: 0.01 0.00 0.00 0.00 0.00
5.4: 0.02 0.00 0.00 0.00 0.01
5.6: 0.26 0.06 0.00 0.00 0.10
5.8: 0.27 0.06 0.00 0.00 0.11
6.0: 0.20 0.05 0.00 0.00 0.08

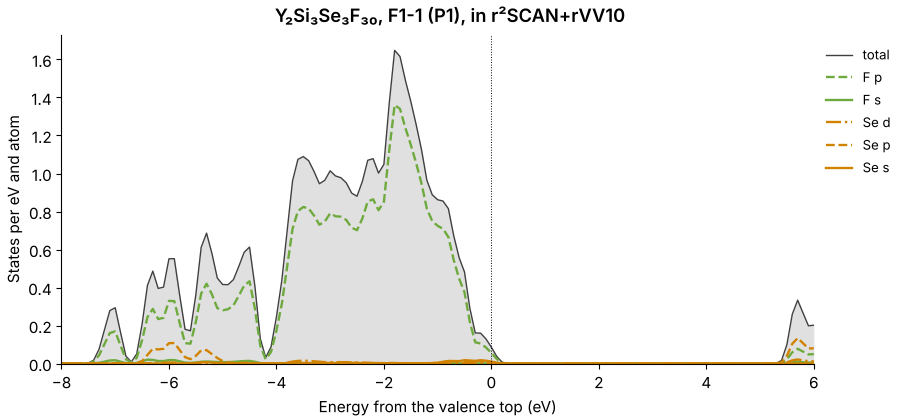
Density of states of F1-1, smeared by 0.1 eV. The gap on the k-mesh is 5.60 eV. The valence top has most weight on F p, and the conduction bottom on Se p. No bands along a path were calculated for this cell of 38 atoms.

F1-2, an ordering of polymorph F1, has 38 atoms in the cell that was calculated.
Relaxed:
P1; a 6.573, b 7.667, c 11.852, α 73.9, β 82.9, γ 77.8
Y 0.457 0.233 0.972
Y 0.039 0.553 0.070
Si 0.931 0.086 0.057
Si 0.569 0.711 0.953
Si 0.892 0.204 0.383
Se 0.336 0.723 0.269
Se 0.108 0.810 0.718
Se 0.313 0.307 0.642
F 0.492 0.130 0.611
F 0.111 0.046 0.724
F 0.462 0.470 0.582
F 0.824 0.705 0.901
F 0.824 0.298 0.487
F 0.524 0.799 0.325
F 0.290 0.842 0.603
F 0.477 0.259 0.782
F 0.819 0.166 0.926
F 0.034 0.009 0.187
F 0.477 0.792 0.823
F 0.910 0.308 0.063
F 0.464 0.502 0.316
F 0.181 0.731 0.393
F 0.210 0.350 0.506
F 0.120 0.605 0.236
F 0.893 0.908 0.640
F 0.087 0.600 0.679
F 0.291 0.317 0.125
F 0.736 0.079 0.381
F 0.884 0.365 0.266
F 0.120 0.095 0.395
F 0.550 0.926 0.970
F 0.949 0.867 0.047
F 0.203 0.478 0.913
F 0.592 0.490 0.945
F 0.683 0.089 0.121
F 0.171 0.097 0.986
F 0.670 0.627 0.091
F 0.328 0.700 0.024
Y has 8 or 9 F at 2.18–2.59 Å; Si has 4 or 6 F at 1.55–1.74 Å; Se has 4 F at 1.69–2.00 Å.
By those neighbours, the Y polyhedra share edges with one another and form isolated groups; no two Si share an anion; no two Se share an anion. All the bonds between cations and anions together form isolated groups and sheets.
Volume 14.72 Å³/atom. Energy +10.1 meV/atom above DFT's lowest, where the learned potential had +6.2 above its own lowest of these.
On the final k-mesh, 4×3×2, the largest force is 0.029 eV/Å.
The gap is 5.62 eV, and the smallest direct one 5.65 eV.
The valence top lies at k = (0.000, 0.000, 0.000) in the calculated cell's axes, and is 72% F p, 14% Se s and 11% Se p. Its inverse masses along x, y and z are 0.06, 0.76 and 0.01 per electron mass.
The conduction bottom lies at k = (-0.250, 0.333, 0.000) in the calculated cell's axes, and is 54% Se p, 31% F p, 9% Se d and 3% F s. Its inverse masses along x, y and z are 0.07, 0.16 and 0.06 per electron mass.
The relaxation and the bands in r²SCAN+rVV10 took 23.08 CPU core-hours.
In our DFT code, on that code's own k-mesh, r²SCAN without rVV10 gives a gap of 5.64 eV and the hybrid with 48.6% exact exchange 10.10 eV. That share is 1/ε∞, with ε∞ = 2.06 from r²SCAN's linear response for F2-1, since this one's own ε∞ wasn't calculated. Adding the shift gives 10.08 eV.

F1-SQS, a special quasirandom structure of polymorph F1, has 38 atoms in the cell that was calculated.
Its relaxation, from the learned potential's structure, with the volume in Å³/atom, the pressure in GPa, the largest force in eV/Å and the energy in meV/atom above the last step's:
14.484 +1.98 1.175 +4.06
14.196 +2.46 1.178 +3.93
14.200 +0.19 0.149 +0.52
14.198 -0.14 0.148 +0.42
14.189 -0.01 0.052 +0.17
14.114 +0.13 0.106 +0.27
14.117 +0.04 0.037 +0.09
14.072 +0.03 0.116 +0.13
14.101 -0.12 0.054 +0.04
14.005 +0.10 0.089 +0.14
14.035 +0.04 0.052 +0.05
14.040 +0.07 0.077 +0.05
14.063 +0.04 0.025 0.00
Relaxed:
P1; a 6.247, b 7.609, c 11.480, α 86.0, β 85.3, γ 79.8
Y 0.451 0.186 0.970
Y 0.024 0.540 0.056
Si 0.298 0.781 0.334
Si 0.908 0.060 0.093
Si 0.567 0.664 0.922
Se 0.129 0.770 0.713
Se 0.365 0.249 0.628
Se 0.953 0.306 0.362
F 0.530 0.065 0.578
F 0.131 0.008 0.728
F 0.555 0.383 0.612
F 0.841 0.654 0.884
F 0.889 0.463 0.462
F 0.348 0.974 0.340
F 0.300 0.790 0.592
F 0.495 0.170 0.775
F 0.833 0.096 0.953
F 0.972 0.035 0.231
F 0.508 0.700 0.783
F 0.880 0.286 0.099
F 0.488 0.646 0.387
F 0.078 0.761 0.404
F 0.305 0.311 0.480
F 0.288 0.732 0.204
F 0.893 0.832 0.646
F 0.131 0.541 0.668
F 0.310 0.359 0.113
F 0.693 0.307 0.331
F 0.939 0.522 0.248
F 0.935 0.140 0.473
F 0.538 0.886 0.939
F 0.931 0.837 0.083
F 0.163 0.367 0.912
F 0.594 0.438 0.909
F 0.637 0.074 0.133
F 0.173 0.047 0.044
F 0.641 0.619 0.061
F 0.298 0.674 0.966
Y has 8 F at 2.18–2.39 Å; Si has 4 or 6 F at 1.56–1.72 Å; Se has 4 F at 1.69–2.02 Å.
By those neighbours, the Y polyhedra share edges with one another and form isolated groups; no two Si share an anion; no two Se share an anion. All the bonds between cations and anions together form isolated groups and sheets.

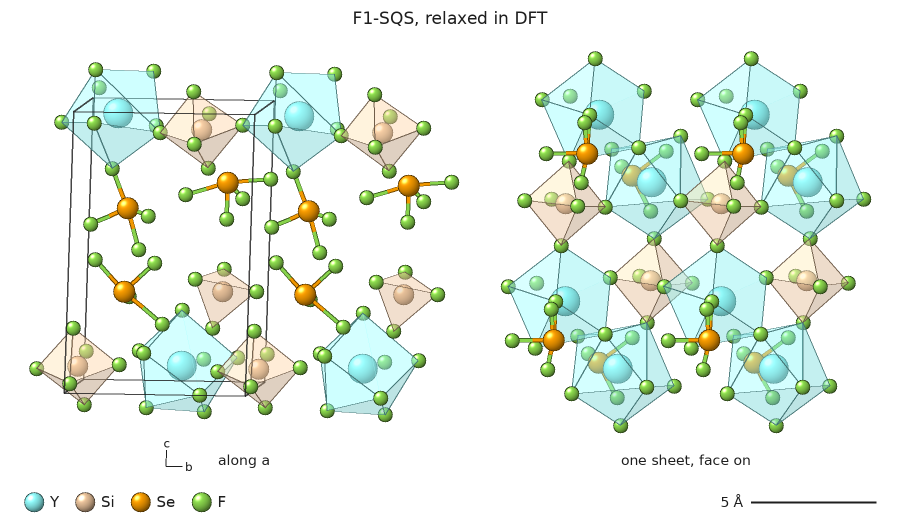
F1-SQS, relaxed in DFT, seen along a (left) and as one sheet, face on (right), with its conventional cell outlined. Polyhedra are drawn round Y and Si.

Volume 14.06 Å³/atom. Energy +2.3 meV/atom above DFT's lowest, where the learned potential had 0.0 above its own lowest of these.
On the final k-mesh, 4×3×2, the largest force is 0.028 eV/Å.
The gap is 5.60 eV, and direct to within 0.005 eV.
The valence top lies at k = (0.000, 0.000, 0.500) in the calculated cell's axes, and is 73% F p, 14% Se s and 10% Se p. Its inverse masses along x, y and z are 0.07, 0.80 and 0.03 per electron mass.
The conduction bottom lies at k = (0.250, 0.000, 0.000) in the calculated cell's axes, and is 55% Se p, 30% F p, 9% Se d and 4% F s. Its inverse masses along x, y and z are 0.05, 0.29 and 0.02 per electron mass.
The relaxation and the bands in r²SCAN+rVV10 took 21.67 CPU core-hours.
In our DFT code, on that code's own k-mesh, r²SCAN without rVV10 gives a gap of 5.62 eV and the hybrid with 48.6% exact exchange 10.08 eV. That share is 1/ε∞, with ε∞ = 2.06 from r²SCAN's linear response for F2-1, since this one's own ε∞ wasn't calculated. Adding the shift gives 10.07 eV.
The density of states per eV and atom, smeared by 0.1 eV, against the energy in eV from the valence top. An orbital's share counts only what lies in the atoms' spheres. Energies with no states are left out. Columns: total, F p, Si s, Si p, Se p.
-7.4: 0.02 0.01 0.00 0.00 0.00
-7.2: 0.18 0.10 0.04 0.00 0.00
-7.0: 0.29 0.17 0.06 0.00 0.00
-6.8: 0.04 0.02 0.01 0.00 0.00
-6.6: 0.08 0.05 0.01 0.00 0.00
-6.4: 0.41 0.24 0.04 0.00 0.05
-6.2: 0.37 0.22 0.00 0.00 0.07
-6.0: 0.57 0.34 0.00 0.00 0.11
-5.8: 0.34 0.20 0.00 0.00 0.07
-5.6: 0.17 0.11 0.00 0.01 0.02
-5.4: 0.63 0.38 0.00 0.03 0.07
-5.2: 0.57 0.36 0.00 0.03 0.05
-5.0: 0.42 0.28 0.00 0.04 0.01
-4.8: 0.48 0.33 0.00 0.05 0.00
-4.6: 0.59 0.41 0.00 0.06 0.00
-4.4: 0.36 0.25 0.00 0.04 0.00
-4.2: 0.03 0.02 0.00 0.00 0.00
-4.0: 0.26 0.18 0.00 0.00 0.00
-3.8: 0.73 0.53 0.00 0.00 0.00
-3.6: 1.07 0.80 0.00 0.00 0.00
-3.4: 1.06 0.81 0.00 0.00 0.00
-3.2: 0.97 0.75 0.00 0.00 0.00
-3.0: 1.01 0.79 0.00 0.00 0.00
-2.8: 0.97 0.76 0.00 0.00 0.00
-2.6: 0.89 0.71 0.00 0.00 0.00
-2.4: 0.97 0.78 0.00 0.00 0.00
-2.2: 1.07 0.86 0.00 0.00 0.00
-2.0: 1.07 0.87 0.00 0.00 0.00
-1.8: 1.63 1.34 0.00 0.00 0.00
-1.6: 1.46 1.21 0.00 0.00 0.00
-1.4: 1.22 1.02 0.00 0.00 0.00
-1.2: 0.99 0.84 0.00 0.00 0.00
-1.0: 0.89 0.75 0.00 0.00 0.00
-0.8: 0.80 0.65 0.00 0.00 0.01
-0.6: 0.56 0.45 0.00 0.00 0.01
-0.4: 0.27 0.20 0.00 0.00 0.01
-0.2: 0.16 0.10 0.00 0.00 0.01
0.0: 0.09 0.06 0.00 0.00 0.01
0.2: 0.01 0.00 0.00 0.00 0.00
5.4: 0.02 0.00 0.00 0.00 0.01
5.6: 0.26 0.06 0.00 0.00 0.10
5.8: 0.27 0.07 0.00 0.00 0.11
6.0: 0.20 0.05 0.00 0.00 0.08

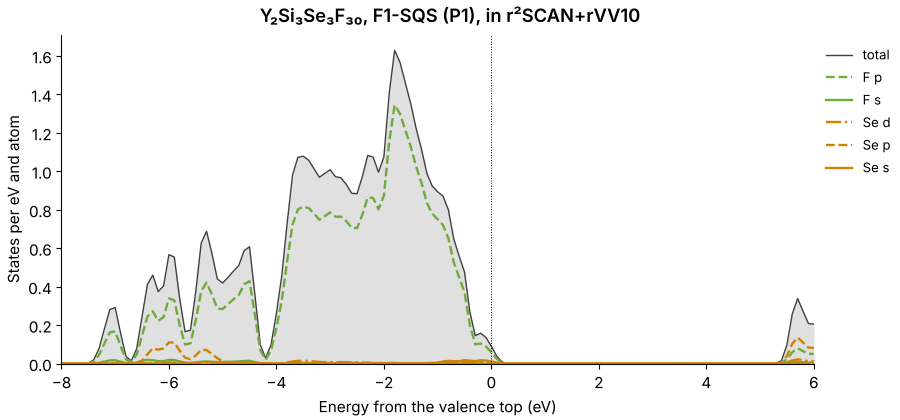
Density of states of F1-SQS, smeared by 0.1 eV. The gap on the k-mesh is 5.60 eV. The valence top has most weight on F p, and the conduction bottom on Se p. No bands along a path were calculated for this cell of 38 atoms.

F2-1, one ordering of polymorph F2, has 38 atoms in the cell that was calculated.
Its relaxation, from the learned potential's structure, with the volume in Å³/atom, the pressure in GPa, the largest force in eV/Å and the energy in meV/atom above the last step's:
14.423 +2.01 1.192 +3.85
14.137 +2.49 1.205 +3.71
14.165 +0.22 0.287 +0.66
14.168 -0.36 0.170 +0.40
14.157 -0.07 0.102 +0.16
14.132 +0.15 0.123 +0.24
14.117 -0.10 0.041 +0.03
14.031 +0.01 0.065 +0.08
14.036 +0.07 0.028 +0.03
14.081 0.00 0.052 +0.03
14.132 -0.04 0.065 +0.01
14.145 -0.07 0.029 0.00
Relaxed:
P1; a 6.129, b 7.628, c 12.024, α 75.9, β 86.6, γ 80.4
Y 0.471 0.032 0.446
Y 0.072 0.449 0.340
Si 0.593 0.500 0.481
Si 0.953 0.984 0.306
Si 0.109 0.761 0.697
Se 0.983 0.806 0.047
Se 0.538 0.443 0.128
Se 0.546 0.150 0.740
F 0.299 0.601 0.199
F 0.682 0.012 0.275
F 0.718 0.320 0.046
F 0.677 0.519 0.342
F 0.215 0.806 0.574
F 0.326 0.533 0.442
F 0.715 0.893 0.065
F 0.866 0.469 0.510
F 0.269 0.208 0.723
F 0.934 0.696 0.943
F 0.029 0.000 0.169
F 0.954 0.617 0.704
F 0.514 0.978 0.636
F 0.970 0.754 0.328
F 0.293 0.689 0.788
F 0.534 0.955 0.844
F 0.323 0.364 0.082
F 0.168 0.201 0.481
F 0.510 0.631 0.015
F 0.535 0.271 0.845
F 0.220 0.951 0.345
F 0.610 0.269 0.494
F 0.578 0.728 0.466
F 0.938 0.217 0.285
F 0.384 0.273 0.301
F 0.864 0.973 0.444
F 0.899 0.578 0.155
F 0.012 0.000 0.938
F 0.521 0.468 0.619
F 0.970 0.944 0.717
Y has 8 or 9 F at 2.16–2.43 Å; Si has 4 or 6 F at 1.55–1.72 Å; Se has 3 or 4 F at 1.69–2.02 Å (uncounted ones from 2.05).
By those neighbours, the Y polyhedra share edges with one another and form isolated groups; no two Si share an anion; no two Se share an anion. All the bonds between cations and anions together form isolated groups and sheets.

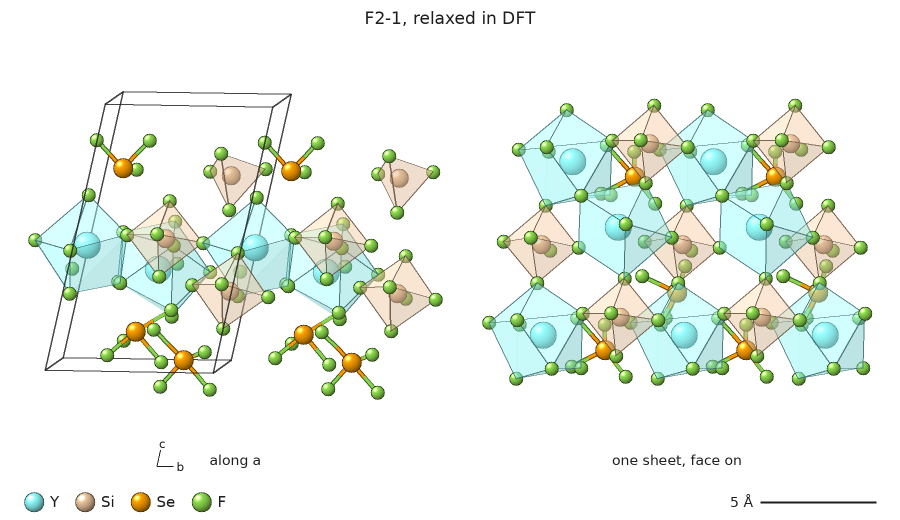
F2-1, relaxed in DFT, seen along a (left) and as one sheet, face on (right), with its conventional cell outlined. Polyhedra are drawn round Y and Si.

Volume 14.14 Å³/atom. Energy 0.0 meV/atom above DFT's lowest, where the learned potential had +1.7 above its own lowest of these.
On the final k-mesh, 4×3×2, the largest force is 0.031 eV/Å.
The gap is 5.53 eV, and the smallest direct one 5.54 eV.
The valence top lies at k = (0.000, 0.000, 0.000) in the calculated cell's axes, and is 78% F p, 12% Se s and 8% Se p. Its inverse masses along x, y and z are 0.01, 0.03 and 0.03 per electron mass.
The conduction bottom lies at k = (0.500, 0.000, 0.000) in the calculated cell's axes, and is 53% Se p, 33% F p, 8% Se d and 4% F s. Its inverse masses along x, y and z are 0.13, 0.03 and 0.04 per electron mass.
The relaxation and the bands in r²SCAN+rVV10 took 17.98 CPU core-hours.
In our DFT code, on that code's own k-mesh, r²SCAN without rVV10 gives a gap of 5.56 eV and the hybrid with 48.6% exact exchange 10.12 eV. That share is 1/ε∞, with ε∞ = 2.06 from r²SCAN's linear response for this state. Adding the shift gives 10.08 eV.
The bands nearest the valence top, in eV from it:
Γ: -0.90 -0.86 -0.82 -0.71 -0.57 -0.52 -0.38 0.00 5.59 5.68 5.78 6.61 6.67 7.08 7.40 7.70
X: -0.86 -0.82 -0.75 -0.58 -0.55 -0.54 -0.34 -0.01 5.53 5.56 5.85 6.56 6.71 6.84 7.55 7.70
Y: -0.90 -0.86 -0.80 -0.70 -0.57 -0.52 -0.38 0.00 5.60 5.68 5.78 6.62 6.66 7.07 7.40 7.67
Z: -0.92 -0.88 -0.85 -0.73 -0.60 -0.52 -0.41 -0.01 5.60 5.68 5.78 6.60 6.63 7.07 7.56 7.64
R: -0.89 -0.85 -0.73 -0.60 -0.57 -0.51 -0.37 -0.01 5.53 5.57 5.85 6.55 6.66 6.85 7.61 7.72
T: -0.92 -0.89 -0.85 -0.73 -0.60 -0.52 -0.41 -0.01 5.60 5.68 5.79 6.59 6.63 7.07 7.56 7.64
U: -0.89 -0.85 -0.74 -0.59 -0.58 -0.51 -0.37 -0.01 5.54 5.57 5.85 6.57 6.66 6.85 7.61 7.72
V: -0.86 -0.81 -0.75 -0.56 -0.56 -0.54 -0.35 -0.01 5.53 5.55 5.84 6.57 6.70 6.83 7.55 7.69
0.2 of the way from Γ to X: -0.89 -0.86 -0.81 -0.70 -0.56 -0.52 -0.37 0.00 5.59 5.67 5.79 6.61 6.66 7.06 7.41 7.70
0.4 of the way from Γ to X: -0.90 -0.84 -0.79 -0.67 -0.56 -0.52 -0.36 0.00 5.57 5.64 5.81 6.59 6.66 7.00 7.45 7.69
0.6 of the way from Γ to X: -0.89 -0.82 -0.78 -0.63 -0.56 -0.53 -0.35 -0.01 5.55 5.60 5.83 6.58 6.67 6.93 7.50 7.69
0.8 of the way from Γ to X: -0.86 -0.82 -0.76 -0.60 -0.55 -0.53 -0.35 -0.01 5.53 5.57 5.84 6.57 6.69 6.87 7.53 7.69
0.2 of the way from Y to Γ: -0.90 -0.86 -0.80 -0.70 -0.57 -0.52 -0.38 0.00 5.60 5.68 5.78 6.62 6.67 7.07 7.40 7.67
0.4 of the way from Y to Γ: -0.90 -0.86 -0.81 -0.70 -0.57 -0.52 -0.38 0.00 5.60 5.68 5.78 6.61 6.67 7.07 7.40 7.68
0.6 of the way from Y to Γ: -0.90 -0.86 -0.81 -0.71 -0.57 -0.52 -0.38 0.00 5.59 5.68 5.78 6.61 6.67 7.08 7.40 7.69
0.8 of the way from Y to Γ: -0.90 -0.86 -0.82 -0.71 -0.57 -0.52 -0.38 0.00 5.59 5.68 5.78 6.61 6.67 7.08 7.40 7.70
0.2 of the way from Γ to Z: -0.90 -0.86 -0.82 -0.71 -0.57 -0.52 -0.38 0.00 5.59 5.68 5.78 6.61 6.66 7.08 7.41 7.70
0.4 of the way from Γ to Z: -0.90 -0.87 -0.83 -0.72 -0.58 -0.52 -0.39 0.00 5.60 5.68 5.78 6.61 6.65 7.07 7.44 7.69
0.6 of the way from Γ to Z: -0.90 -0.87 -0.84 -0.73 -0.59 -0.52 -0.40 -0.01 5.60 5.68 5.78 6.60 6.64 7.07 7.49 7.67
0.8 of the way from Γ to Z: -0.91 -0.88 -0.85 -0.73 -0.59 -0.52 -0.41 -0.01 5.60 5.68 5.78 6.60 6.63 7.07 7.54 7.65
0.2 of the way from R to Γ: -0.89 -0.85 -0.74 -0.60 -0.57 -0.51 -0.38 -0.01 5.54 5.58 5.84 6.55 6.66 6.87 7.60 7.70
0.4 of the way from R to Γ: -0.89 -0.86 -0.76 -0.63 -0.58 -0.52 -0.39 0.00 5.55 5.61 5.83 6.57 6.65 6.93 7.55 7.67
0.6 of the way from R to Γ: -0.89 -0.85 -0.79 -0.67 -0.57 -0.52 -0.39 0.00 5.57 5.64 5.81 6.59 6.64 7.00 7.48 7.68
0.8 of the way from R to Γ: -0.89 -0.86 -0.81 -0.70 -0.57 -0.52 -0.38 0.00 5.59 5.67 5.79 6.61 6.66 7.05 7.42 7.69
0.2 of the way from Γ to T: -0.90 -0.86 -0.82 -0.71 -0.57 -0.52 -0.38 0.00 5.59 5.68 5.78 6.61 6.66 7.08 7.41 7.70
0.4 of the way from Γ to T: -0.90 -0.87 -0.83 -0.72 -0.58 -0.52 -0.39 0.00 5.59 5.68 5.78 6.60 6.65 7.07 7.44 7.68
0.6 of the way from Γ to T: -0.90 -0.88 -0.84 -0.73 -0.59 -0.52 -0.40 -0.01 5.60 5.68 5.79 6.60 6.64 7.07 7.49 7.67
0.8 of the way from Γ to T: -0.91 -0.88 -0.85 -0.73 -0.60 -0.52 -0.41 -0.01 5.60 5.68 5.79 6.59 6.63 7.07 7.54 7.66
0.2 of the way from U to Γ: -0.89 -0.85 -0.74 -0.60 -0.58 -0.51 -0.38 -0.01 5.54 5.58 5.84 6.57 6.65 6.87 7.60 7.70
0.4 of the way from U to Γ: -0.88 -0.86 -0.76 -0.64 -0.58 -0.52 -0.38 0.00 5.55 5.61 5.83 6.58 6.65 6.92 7.56 7.67
0.6 of the way from U to Γ: -0.89 -0.85 -0.79 -0.68 -0.57 -0.52 -0.38 0.00 5.57 5.64 5.81 6.60 6.64 7.00 7.48 7.68
0.8 of the way from U to Γ: -0.89 -0.86 -0.81 -0.70 -0.57 -0.52 -0.38 0.00 5.59 5.67 5.79 6.61 6.65 7.05 7.42 7.69
0.2 of the way from Γ to V: -0.89 -0.86 -0.81 -0.69 -0.57 -0.52 -0.38 0.00 5.59 5.67 5.79 6.61 6.66 7.05 7.41 7.69
0.4 of the way from Γ to V: -0.90 -0.84 -0.79 -0.65 -0.57 -0.52 -0.37 0.00 5.57 5.64 5.80 6.60 6.66 7.00 7.45 7.68
0.6 of the way from Γ to V: -0.89 -0.82 -0.78 -0.61 -0.56 -0.53 -0.36 -0.01 5.55 5.60 5.82 6.59 6.67 6.93 7.50 7.68
0.8 of the way from Γ to V: -0.86 -0.81 -0.76 -0.58 -0.56 -0.53 -0.35 -0.01 5.54 5.56 5.84 6.58 6.69 6.86 7.54 7.68
The density of states per eV and atom, smeared by 0.1 eV, against the energy in eV from the valence top. An orbital's share counts only what lies in the atoms' spheres. Energies with no states are left out. Columns: total, F p, Si s, Si p, Se p, Y d.
-7.4: 0.01 0.00 0.00 0.00 0.00 0.00
-7.2: 0.14 0.08 0.03 0.00 0.00 0.00
-7.0: 0.49 0.29 0.10 0.00 0.01 0.00
-6.8: 0.15 0.09 0.03 0.00 0.00 0.00
-6.4: 0.12 0.07 0.00 0.00 0.02 0.00
-6.2: 0.41 0.25 0.00 0.00 0.08 0.00
-6.0: 0.54 0.32 0.00 0.00 0.10 0.00
-5.8: 0.43 0.25 0.00 0.00 0.08 0.00
-5.6: 0.47 0.27 0.00 0.01 0.08 0.00
-5.4: 0.42 0.26 0.00 0.02 0.04 0.00
-5.2: 0.61 0.40 0.00 0.05 0.03 0.01
-5.0: 0.56 0.39 0.00 0.06 0.01 0.00
-4.8: 0.66 0.46 0.00 0.07 0.00 0.01
-4.6: 0.44 0.31 0.00 0.04 0.00 0.00
-4.4: 0.07 0.05 0.00 0.01 0.00 0.00
-4.2: 0.01 0.01 0.00 0.00 0.00 0.00
-4.0: 0.39 0.28 0.00 0.00 0.00 0.00
-3.8: 0.93 0.68 0.00 0.00 0.00 0.01
-3.6: 1.08 0.81 0.00 0.00 0.00 0.01
-3.4: 1.11 0.84 0.00 0.00 0.00 0.01
-3.2: 1.21 0.94 0.00 0.00 0.00 0.01
-3.0: 0.90 0.71 0.00 0.00 0.00 0.01
-2.8: 0.70 0.56 0.00 0.00 0.00 0.01
-2.6: 0.79 0.63 0.00 0.00 0.00 0.01
-2.4: 1.06 0.85 0.00 0.00 0.00 0.01
-2.2: 1.30 1.06 0.00 0.00 0.00 0.01
-2.0: 1.27 1.04 0.00 0.00 0.00 0.01
-1.8: 1.18 0.97 0.00 0.00 0.00 0.01
-1.6: 1.19 0.99 0.00 0.00 0.00 0.01
-1.4: 0.99 0.82 0.00 0.00 0.00 0.01
-1.2: 0.76 0.63 0.00 0.00 0.00 0.01
-1.0: 1.18 0.99 0.00 0.00 0.01 0.01
-0.8: 0.82 0.69 0.00 0.00 0.01 0.01
-0.6: 0.60 0.47 0.00 0.00 0.02 0.00
-0.4: 0.37 0.29 0.00 0.00 0.01 0.00
-0.2: 0.08 0.06 0.00 0.00 0.00 0.00
0.0: 0.21 0.15 0.00 0.00 0.01 0.00
0.2: 0.02 0.02 0.00 0.00 0.00 0.00
5.4: 0.08 0.02 0.00 0.00 0.03 0.00
5.6: 0.40 0.10 0.00 0.00 0.16 0.00
5.8: 0.27 0.07 0.00 0.00 0.11 0.00
6.0: 0.04 0.01 0.00 0.00 0.02 0.00
6.4: 0.05 0.01 0.00 0.00 0.02 0.00
6.6: 0.39 0.10 0.00 0.00 0.15 0.01
6.8: 0.17 0.05 0.00 0.00 0.06 0.00
7.0: 0.16 0.04 0.00 0.00 0.06 0.00
7.2: 0.03 0.01 0.00 0.00 0.01 0.00
7.4: 0.10 0.03 0.00 0.00 0.04 0.00
7.6: 0.30 0.08 0.00 0.00 0.11 0.00
7.8: 0.13 0.04 0.00 0.00 0.05 0.00
8.0: 0.19 0.05 0.00 0.00 0.07 0.00
8.2: 0.09 0.02 0.00 0.00 0.02 0.02
8.4: 0.21 0.02 0.00 0.00 0.00 0.14
8.6: 0.25 0.02 0.00 0.00 0.00 0.16
8.8: 0.11 0.01 0.00 0.00 0.00 0.05
9.0: 0.19 0.02 0.01 0.00 0.00 0.09
9.2: 0.30 0.03 0.01 0.00 0.00 0.19
9.4: 0.45 0.04 0.01 0.00 0.00 0.28
9.6: 0.39 0.03 0.01 0.00 0.00 0.26
9.8: 0.26 0.02 0.00 0.00 0.00 0.19
10.0: 0.40 0.03 0.00 0.00 0.00 0.28
10.2: 0.16 0.02 0.00 0.00 0.00 0.07
10.4: 0.14 0.02 0.00 0.00 0.00 0.02
10.6: 0.20 0.02 0.00 0.00 0.00 0.07
10.8: 0.24 0.03 0.00 0.00 0.00 0.10
11.0: 0.15 0.02 0.00 0.00 0.00 0.02
11.2: 0.18 0.03 0.00 0.01 0.00 0.01
11.4: 0.22 0.03 0.00 0.01 0.00 0.01
11.6: 0.17 0.03 0.00 0.01 0.00 0.00
11.8: 0.19 0.03 0.01 0.01 0.00 0.00
12.0: 0.22 0.03 0.01 0.01 0.00 0.01
12.2: 0.21 0.03 0.01 0.01 0.00 0.00
12.4: 0.26 0.04 0.01 0.01 0.00 0.01
12.6: 0.21 0.03 0.01 0.01 0.00 0.00
12.8: 0.24 0.03 0.01 0.01 0.00 0.00
13.0: 0.27 0.04 0.01 0.01 0.00 0.00
13.2: 0.27 0.04 0.01 0.01 0.00 0.00
13.4: 0.27 0.04 0.02 0.01 0.00 0.00
13.6: 0.32 0.05 0.02 0.01 0.01 0.01
13.8: 0.33 0.04 0.02 0.01 0.01 0.00
14.0: 0.33 0.04 0.02 0.01 0.01 0.00

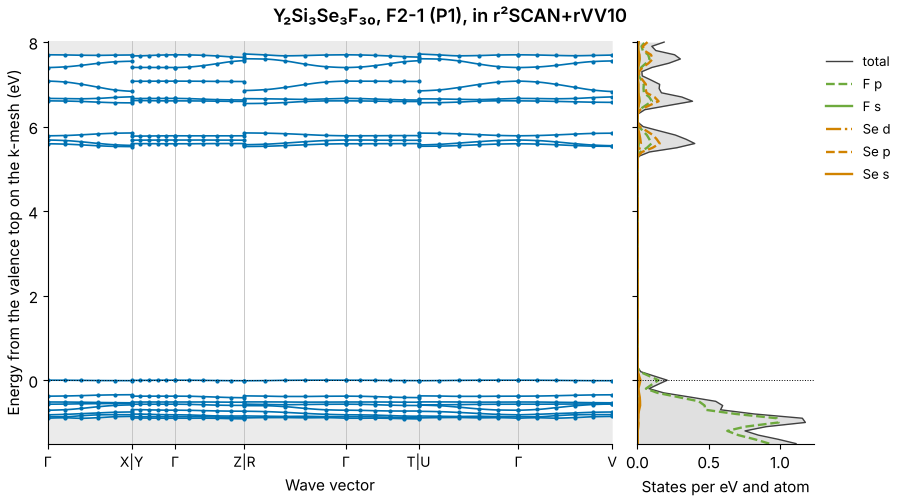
Bands and density of states of F2-1, in its cell of 38 atoms. The gap is 5.53 eV and indirect. The valence top lies at Γ with most weight on F p, and the conduction bottom at k = (0.50, 0.00, 0.00) in the calculated cell's axes with most on Se p. Dots are calculated levels and lines join them in order of energy; only 16 bands round the valence top were kept, and any others lie in the grey areas.

F2-2, an ordering of polymorph F2, has 38 atoms in the cell that was calculated.
Its relaxation, from the learned potential's structure, with the volume in Å³/atom, the pressure in GPa, the largest force in eV/Å and the energy in meV/atom above the last step's:
14.339 +2.04 1.192 +3.94
14.054 +2.53 1.212 +3.82
14.075 +0.08 0.241 +0.77
14.087 -0.33 0.155 +0.30
14.053 -0.11 0.084 +0.16
13.945 +0.24 0.100 +0.19
13.928 +0.06 0.060 +0.13
13.958 -0.11 0.107 +0.07
13.998 -0.07 0.039 0.00
Relaxed:
P1; a 6.077, b 7.637, c 11.652, α 84.7, β 86.8, γ 81.4
Y 0.439 0.073 0.452
Y 0.057 0.459 0.332
Si 0.575 0.547 0.477
Si 0.931 0.986 0.308
Si 0.579 0.151 0.784
Se 0.119 0.708 0.651
Se 0.974 0.751 0.046
Se 0.526 0.395 0.119
F 0.301 0.573 0.193
F 0.661 0.002 0.278
F 0.694 0.247 0.032
F 0.664 0.534 0.337
F 0.225 0.934 0.589
F 0.306 0.569 0.437
F 0.703 0.829 0.074
F 0.846 0.535 0.507
F 0.407 0.311 0.821
F 0.927 0.625 0.939
F 0.014 0.976 0.170
F 0.031 0.522 0.726
F 0.521 0.105 0.660
F 0.954 0.761 0.325
F 0.256 0.740 0.769
F 0.554 0.982 0.867
F 0.300 0.309 0.080
F 0.145 0.262 0.481
F 0.506 0.553 0.004
F 0.819 0.198 0.776
F 0.198 0.967 0.347
F 0.594 0.322 0.488
F 0.554 0.772 0.463
F 0.915 0.213 0.289
F 0.369 0.270 0.298
F 0.839 0.002 0.448
F 0.898 0.533 0.150
F 0.000 0.928 0.943
F 0.491 0.550 0.615
F 0.877 0.837 0.692
Y has 9 F at 2.15–2.54 Å; Si has 4 or 6 F at 1.55–1.72 Å; Se has 3 or 4 F at 1.69–2.00 Å (uncounted ones from 2.06).
By those neighbours, the Y polyhedra share edges with one another and form isolated groups; no two Si share an anion; no two Se share an anion. All the bonds between cations and anions together form isolated groups and sheets.

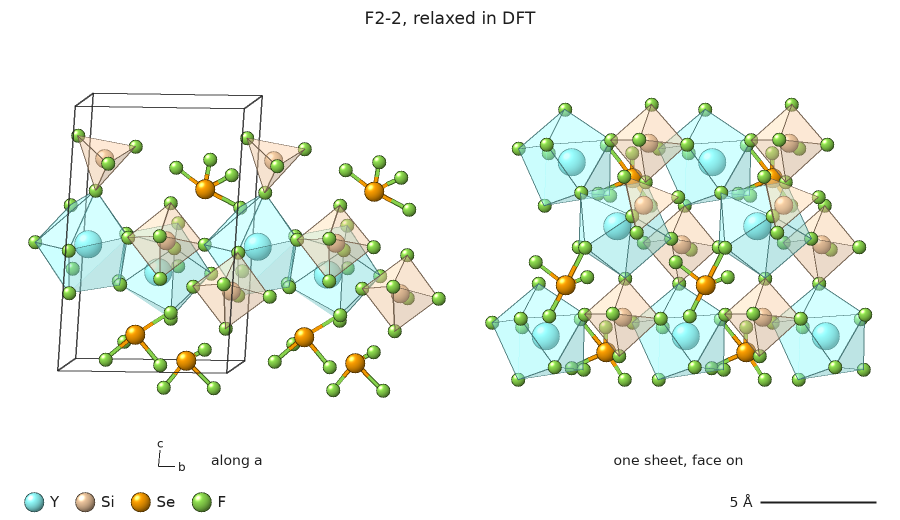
F2-2, relaxed in DFT, seen along a (left) and as one sheet, face on (right), with its conventional cell outlined. Polyhedra are drawn round Y and Si.

Volume 14.00 Å³/atom. Energy +4.7 meV/atom above DFT's lowest, where the learned potential had +6.3 above its own lowest of these.
On the final k-mesh, 4×3×2, the largest force is 0.039 eV/Å.
The gap is 5.58 eV, and the smallest direct one 5.61 eV.
The valence top lies at k = (0.000, 0.000, 0.500) in the calculated cell's axes, and is 81% F p, 10% Se s and 7% Se p. Its inverse masses along x, y and z are 0.07, 0.13 and 0.14 per electron mass.
The conduction bottom lies at k = (0.500, 0.333, 0.000) in the calculated cell's axes, and is 52% Se p, 33% F p, 8% Se d and 4% F s. Its inverse masses along x, y and z are 0.22, 0.00 and 0.07 per electron mass.
The relaxation and the bands in r²SCAN+rVV10 took 16.07 CPU core-hours.
In our DFT code, on that code's own k-mesh, r²SCAN without rVV10 gives a gap of 5.62 eV and the hybrid with 48.6% exact exchange 10.22 eV. That share is 1/ε∞, with ε∞ = 2.06 from r²SCAN's linear response for F2-1. Adding the shift gives 10.17 eV.
The density of states per eV and atom, smeared by 0.1 eV, against the energy in eV from the valence top. An orbital's share counts only what lies in the atoms' spheres. Energies with no states are left out. Columns: total, F p, Si s, Si p, Se p.
-7.4: 0.02 0.01 0.00 0.00 0.00
-7.2: 0.16 0.09 0.03 0.00 0.00
-7.0: 0.42 0.25 0.08 0.00 0.00
-6.8: 0.19 0.11 0.04 0.00 0.00
-6.4: 0.01 0.00 0.00 0.00 0.00
-6.2: 0.26 0.16 0.00 0.00 0.05
-6.0: 0.57 0.34 0.00 0.00 0.11
-5.8: 0.57 0.34 0.00 0.00 0.11
-5.6: 0.40 0.23 0.00 0.01 0.07
-5.4: 0.55 0.33 0.00 0.02 0.06
-5.2: 0.59 0.39 0.00 0.04 0.04
-5.0: 0.42 0.29 0.00 0.04 0.01
-4.8: 0.68 0.48 0.00 0.07 0.01
-4.6: 0.58 0.41 0.00 0.06 0.01
-4.4: 0.09 0.06 0.00 0.01 0.00
-4.2: 0.01 0.01 0.00 0.00 0.00
-4.0: 0.27 0.19 0.00 0.00 0.00
-3.8: 0.76 0.55 0.00 0.00 0.00
-3.6: 1.06 0.79 0.00 0.00 0.00
-3.4: 1.11 0.85 0.00 0.00 0.00
-3.2: 1.16 0.90 0.00 0.00 0.00
-3.0: 0.97 0.76 0.00 0.00 0.00
-2.8: 0.71 0.56 0.00 0.00 0.00
-2.6: 0.84 0.67 0.00 0.00 0.00
-2.4: 0.94 0.75 0.00 0.00 0.00
-2.2: 1.29 1.05 0.00 0.00 0.00
-2.0: 1.42 1.16 0.00 0.00 0.00
-1.8: 1.31 1.08 0.00 0.00 0.00
-1.6: 1.11 0.92 0.00 0.00 0.00
-1.4: 0.86 0.72 0.00 0.00 0.00
-1.2: 0.91 0.76 0.00 0.00 0.00
-1.0: 1.14 0.96 0.00 0.00 0.01
-0.8: 0.92 0.78 0.00 0.00 0.00
-0.6: 0.39 0.32 0.00 0.00 0.01
-0.4: 0.39 0.31 0.00 0.00 0.01
-0.2: 0.28 0.20 0.00 0.00 0.02
0.0: 0.28 0.20 0.00 0.00 0.02
0.2: 0.02 0.01 0.00 0.00 0.00
5.4: 0.02 0.00 0.00 0.00 0.01
5.6: 0.24 0.06 0.00 0.00 0.09
5.8: 0.45 0.11 0.00 0.00 0.18
6.0: 0.09 0.02 0.00 0.00 0.04

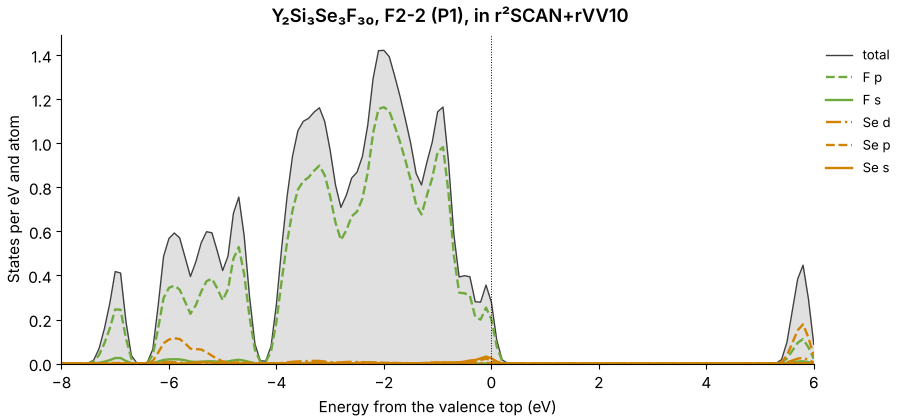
Density of states of F2-2, smeared by 0.1 eV. The gap on the k-mesh is 5.58 eV. The valence top has most weight on F p, and the conduction bottom on Se p. No bands along a path were calculated for this cell of 38 atoms.

F3-1, one ordering of polymorph F3, has 38 atoms in the cell that was calculated.
Its relaxation, from the learned potential's structure, with the volume in Å³/atom, the pressure in GPa, the largest force in eV/Å and the energy in meV/atom above the last step's:
14.527 +1.96 1.151 +3.92
14.239 +2.40 1.174 +3.70
14.207 +0.07 0.121 +0.37
14.279 -0.40 0.194 +0.68
14.273 -0.07 0.065 +0.14
14.242 -0.10 0.147 +0.31
14.192 -0.04 0.089 +0.09
14.209 -0.04 0.060 +0.07
14.250 -0.16 0.060 +0.07
14.193 0.00 0.021 0.00
Relaxed:
P1; a 6.151, b 7.609, c 12.033, α 76.9, β 88.5, γ 79.5
Y 0.425 0.930 0.423
Y 0.999 0.318 0.342
Si 0.525 0.388 0.476
Si 0.897 0.861 0.296
Si 0.481 0.112 0.012
Se 0.073 0.641 0.051
Se 0.645 0.716 0.752
Se 0.874 0.172 0.724
F 0.616 0.228 0.066
F 0.623 0.892 0.261
F 0.615 0.914 0.020
F 0.614 0.395 0.339
F 0.114 0.073 0.478
F 0.260 0.416 0.434
F 0.284 0.587 0.148
F 0.807 0.356 0.509
F 0.442 0.594 0.792
F 0.218 0.796 0.963
F 0.968 0.875 0.161
F 0.931 0.923 0.728
F 0.466 0.373 0.610
F 0.916 0.630 0.316
F 0.911 0.111 0.869
F 0.755 0.640 0.892
F 0.255 0.101 0.072
F 0.142 0.169 0.690
F 0.440 0.206 0.882
F 0.510 0.910 0.789
F 0.163 0.828 0.338
F 0.554 0.154 0.493
F 0.509 0.617 0.451
F 0.875 0.092 0.279
F 0.310 0.176 0.291
F 0.811 0.849 0.433
F 0.962 0.436 0.154
F 0.184 0.480 0.978
F 0.469 0.816 0.612
F 0.866 0.407 0.738
Y has 8 F at 2.17–2.35 Å; Si has 4 or 6 F at 1.56–1.75 Å; Se has 4 F at 1.68–1.97 Å.
By those neighbours, the Y polyhedra share edges with one another and form isolated groups; no two Si share an anion; no two Se share an anion. All the bonds between cations and anions together form isolated groups and sheets.

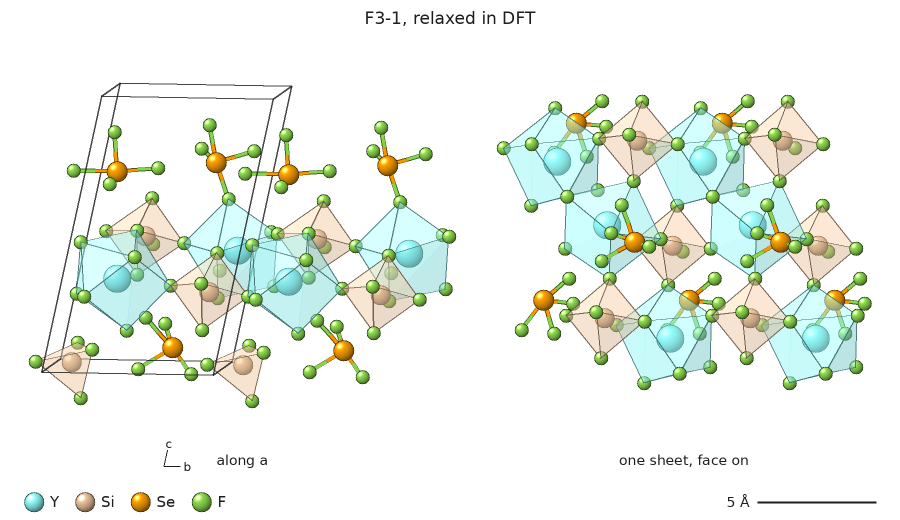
F3-1, relaxed in DFT, seen along a (left) and as one sheet, face on (right), with its conventional cell outlined. Polyhedra are drawn round Y and Si.

Volume 14.19 Å³/atom. Energy +4.9 meV/atom above DFT's lowest, where the learned potential had +2.5 above its own lowest of these.
On the final k-mesh, 4×3×2, the largest force is 0.020 eV/Å.
The gap is 5.69 eV, and the smallest direct one 5.73 eV.
The valence top lies at k = (0.000, 0.000, 0.000) in the calculated cell's axes, and is 78% F p, 10% Se s and 9% Se p. Its inverse masses along x, y and z are 0.08, 0.28 and 0.07 per electron mass.
The conduction bottom lies at k = (0.500, 0.333, 0.000) in the calculated cell's axes, and is 53% Se p, 33% F p and 10% Se d. Its inverse masses along x, y and z are 0.08, 0.02 and 0.01 per electron mass.
The relaxation and the bands in r²SCAN+rVV10 took 22.92 CPU core-hours.
In our DFT code, on that code's own k-mesh, r²SCAN without rVV10 gives a gap of 5.71 eV and the hybrid with 48.6% exact exchange 10.26 eV. That share is 1/ε∞, with ε∞ = 2.06 from r²SCAN's linear response for F2-1, since this one's own ε∞ wasn't calculated. Adding the shift gives 10.24 eV.
The density of states per eV and atom, smeared by 0.1 eV, against the energy in eV from the valence top. An orbital's share counts only what lies in the atoms' spheres. Energies with no states are left out. Columns: total, F p, Si p, Se p.
-7.0: 0.05 0.03 0.00 0.00
-6.8: 0.20 0.12 0.00 0.00
-6.6: 0.24 0.14 0.00 0.00
-6.4: 0.09 0.05 0.00 0.01
-6.2: 0.44 0.26 0.00 0.07
-6.0: 0.55 0.33 0.00 0.08
-5.8: 0.50 0.30 0.00 0.09
-5.6: 0.26 0.16 0.00 0.05
-5.4: 0.18 0.10 0.00 0.03
-5.2: 0.47 0.26 0.01 0.08
-5.0: 0.46 0.29 0.03 0.04
-4.8: 0.39 0.27 0.04 0.01
-4.6: 0.36 0.25 0.04 0.00
-4.4: 0.40 0.28 0.04 0.00
-4.2: 0.74 0.52 0.08 0.00
-4.0: 0.20 0.14 0.02 0.00
-3.8: 0.08 0.06 0.00 0.00
-3.6: 0.71 0.52 0.00 0.00
-3.4: 1.03 0.77 0.00 0.00
-3.2: 1.10 0.84 0.00 0.00
-3.0: 0.95 0.73 0.00 0.00
-2.8: 1.00 0.78 0.00 0.00
-2.6: 0.97 0.76 0.00 0.00
-2.4: 1.05 0.84 0.00 0.00
-2.2: 0.73 0.58 0.00 0.00
-2.0: 0.99 0.79 0.00 0.00
-1.8: 1.26 1.02 0.00 0.00
-1.6: 1.34 1.10 0.00 0.00
-1.4: 1.50 1.24 0.00 0.00
-1.2: 1.43 1.19 0.00 0.00
-1.0: 0.88 0.74 0.00 0.00
-0.8: 0.70 0.59 0.00 0.00
-0.6: 0.79 0.65 0.00 0.01
-0.4: 0.76 0.62 0.00 0.01
-0.2: 0.58 0.46 0.00 0.02
0.0: 0.28 0.20 0.00 0.02
0.2: 0.01 0.01 0.00 0.00
5.6: 0.12 0.03 0.00 0.05
5.8: 0.29 0.07 0.00 0.11
6.0: 0.34 0.08 0.00 0.14

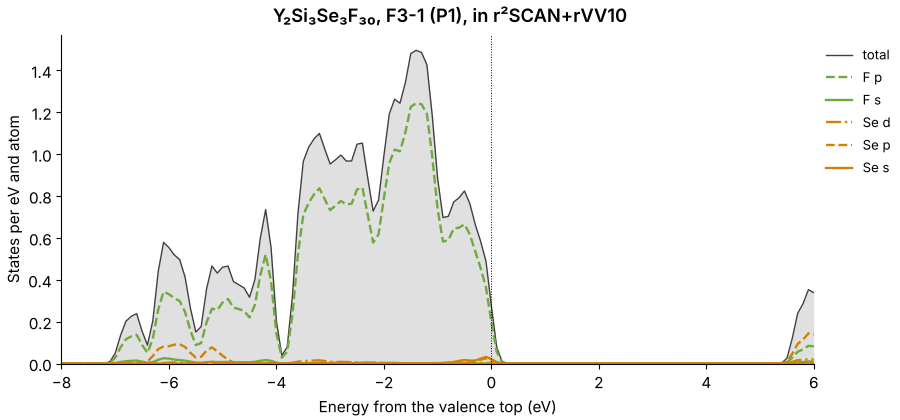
Density of states of F3-1, smeared by 0.1 eV. The gap on the k-mesh is 5.69 eV. The valence top has most weight on F p, and the conduction bottom on Se p. No bands along a path were calculated for this cell of 38 atoms.

F3-2, an ordering of polymorph F3, has 38 atoms in the cell that was calculated.
Its relaxation, from the learned potential's structure, with the volume in Å³/atom, the pressure in GPa, the largest force in eV/Å and the energy in meV/atom above the last step's:
14.532 +1.96 1.145 +3.93
14.243 +2.39 1.175 +3.68
14.205 +0.06 0.120 +0.38
14.281 -0.46 0.230 +0.91
14.275 -0.04 0.067 +0.13
14.234 -0.07 0.105 +0.14
14.198 -0.04 0.049 +0.05
14.200 -0.16 0.071 +0.09
14.189 0.00 0.066 +0.05
14.199 -0.01 0.018 0.00
Relaxed:
P1; a 6.151, b 7.610, c 12.038, α 76.9, β 88.5, γ 79.5
Y 0.502 0.955 0.440
Y 0.076 0.342 0.359
Si 0.604 0.412 0.486
Si 0.975 0.885 0.306
Si 0.019 0.161 0.770
Se 0.627 0.101 0.058
Se 0.855 0.556 0.031
Se 0.428 0.631 0.731
F 0.567 0.350 0.055
F 0.694 0.917 0.273
F 0.637 0.866 0.044
F 0.690 0.424 0.349
F 0.190 0.096 0.491
F 0.337 0.444 0.444
F 0.056 0.681 0.991
F 0.877 0.380 0.521
F 0.216 0.687 0.634
F 0.744 0.634 0.890
F 0.034 0.900 0.172
F 0.883 0.046 0.716
F 0.533 0.398 0.621
F 0.991 0.655 0.331
F 0.060 0.066 0.900
F 0.283 0.477 0.818
F 0.359 0.102 0.092
F 0.245 0.172 0.710
F 0.589 0.163 0.914
F 0.318 0.793 0.805
F 0.241 0.857 0.348
F 0.626 0.181 0.503
F 0.585 0.642 0.465
F 0.947 0.119 0.289
F 0.386 0.200 0.304
F 0.887 0.877 0.443
F 0.032 0.456 0.170
F 0.991 0.364 0.993
F 0.539 0.836 0.628
F 0.885 0.359 0.763
Y has 8 F at 2.17–2.35 Å; Si has 4 or 6 F at 1.56–1.75 Å; Se has 4 F at 1.68–1.97 Å.
By those neighbours, the Y polyhedra share edges with one another and form isolated groups; no two Si share an anion; no two Se share an anion. All the bonds between cations and anions together form isolated groups and sheets.

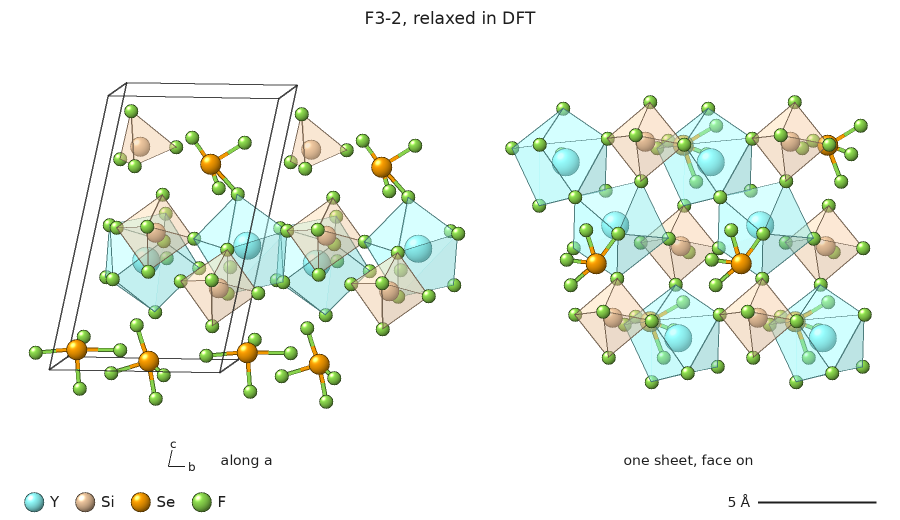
F3-2, relaxed in DFT, seen along a (left) and as one sheet, face on (right), with its conventional cell outlined. Polyhedra are drawn round Y and Si.

Volume 14.20 Å³/atom. Energy +4.9 meV/atom above DFT's lowest, where the learned potential had +2.5 above its own lowest of these.
On the final k-mesh, 4×3×2, the largest force is 0.018 eV/Å.
The gap is 5.69 eV, and the smallest direct one 5.73 eV.
The valence top lies at k = (0.000, 0.000, 0.000) in the calculated cell's axes, and is 78% F p, 10% Se s and 9% Se p. Its inverse masses along x, y and z are 0.07, 0.26 and 0.07 per electron mass.
The conduction bottom lies at k = (0.500, 0.333, 0.000) in the calculated cell's axes, and is 53% Se p, 33% F p and 10% Se d. Its inverse masses along x, y and z are 0.09, 0.02 and 0.01 per electron mass.
The relaxation and the bands in r²SCAN+rVV10 took 39.22 CPU core-hours.
In our DFT code, on that code's own k-mesh, r²SCAN without rVV10 gives a gap of 5.71 eV and the hybrid with 48.6% exact exchange 10.27 eV. That share is 1/ε∞, with ε∞ = 2.06 from r²SCAN's linear response for F2-1, since this one's own ε∞ wasn't calculated. Adding the shift gives 10.24 eV.
The density of states per eV and atom, smeared by 0.1 eV, against the energy in eV from the valence top. An orbital's share counts only what lies in the atoms' spheres. Energies with no states are left out. Columns: total, F p, Si p, Se p.
-7.0: 0.05 0.03 0.00 0.00
-6.8: 0.20 0.12 0.00 0.00
-6.6: 0.24 0.14 0.00 0.00
-6.4: 0.09 0.05 0.00 0.01
-6.2: 0.43 0.25 0.00 0.07
-6.0: 0.55 0.33 0.00 0.08
-5.8: 0.50 0.30 0.00 0.09
-5.6: 0.27 0.16 0.00 0.05
-5.4: 0.18 0.10 0.00 0.03
-5.2: 0.47 0.26 0.01 0.08
-5.0: 0.46 0.29 0.03 0.04
-4.8: 0.39 0.27 0.04 0.01
-4.6: 0.36 0.25 0.04 0.00
-4.4: 0.40 0.28 0.04 0.00
-4.2: 0.73 0.52 0.08 0.00
-4.0: 0.21 0.15 0.02 0.00
-3.8: 0.07 0.05 0.00 0.00
-3.6: 0.71 0.52 0.00 0.00
-3.4: 1.03 0.77 0.00 0.00
-3.2: 1.10 0.84 0.00 0.00
-3.0: 0.95 0.73 0.00 0.00
-2.8: 1.00 0.78 0.00 0.00
-2.6: 0.97 0.77 0.00 0.00
-2.4: 1.05 0.84 0.00 0.00
-2.2: 0.73 0.58 0.00 0.00
-2.0: 0.99 0.79 0.00 0.00
-1.8: 1.27 1.02 0.00 0.00
-1.6: 1.34 1.10 0.00 0.00
-1.4: 1.51 1.25 0.00 0.00
-1.2: 1.43 1.19 0.00 0.00
-1.0: 0.89 0.74 0.00 0.00
-0.8: 0.71 0.59 0.00 0.00
-0.6: 0.78 0.64 0.00 0.01
-0.4: 0.76 0.62 0.00 0.01
-0.2: 0.58 0.45 0.00 0.02
0.0: 0.28 0.20 0.00 0.02
0.2: 0.01 0.01 0.00 0.00
5.6: 0.12 0.03 0.00 0.05
5.8: 0.29 0.07 0.00 0.12
6.0: 0.34 0.08 0.00 0.14

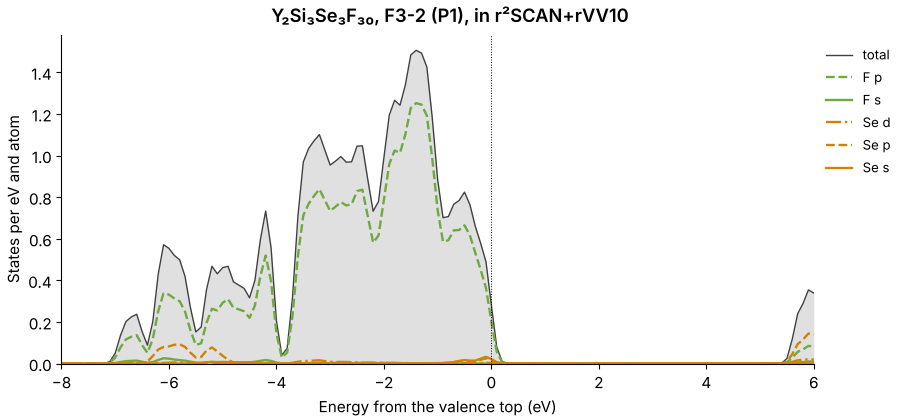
Density of states of F3-2, smeared by 0.1 eV. The gap on the k-mesh is 5.69 eV. The valence top has most weight on F p, and the conduction bottom on Se p. No bands along a path were calculated for this cell of 38 atoms.

S1001, an ordered state, has 38 atoms in the cell that was calculated.
Relaxed:
P1; a 5.049, b 5.704, c 20.459, α 97.8, β 95.1, γ 90.8
Y 0.409 0.475 0.110
Y 0.832 0.971 0.131
Si 0.971 0.972 0.650
Si 0.456 0.408 0.528
Si 0.908 0.846 0.404
Se 0.439 0.726 0.842
Se 0.855 0.285 0.959
Se 0.387 0.208 0.275
F 0.129 0.720 0.365
F 0.224 0.433 0.242
F 0.216 0.227 0.344
F 0.618 0.417 0.318
F 0.194 0.412 0.004
F 0.295 0.290 0.577
F 0.756 0.671 0.441
F 0.707 0.541 0.567
F 0.037 0.052 0.455
F 0.547 0.215 0.473
F 0.703 0.948 0.353
F 0.204 0.129 0.110
F 0.556 0.778 0.184
F 0.639 0.281 0.186
F 0.069 0.021 0.233
F 0.074 0.201 0.696
F 0.320 0.820 0.765
F 0.610 0.610 0.914
F 0.752 0.786 0.822
F 0.419 0.442 0.803
F 0.002 0.288 0.887
F 0.571 0.126 0.914
F 0.985 0.015 0.970
F 0.595 0.728 0.056
F 0.690 0.221 0.059
F 0.030 0.629 0.127
F 0.209 0.827 0.624
F 0.793 0.045 0.589
F 0.798 0.821 0.689
F 0.274 0.585 0.494
Y has 7 F at 2.15–2.32 Å; Si has 4 F at 1.56–1.57 Å; Se has 4 F at 1.70–1.97 Å.
By those neighbours, the Y polyhedra share corners and edges with one another and form sheets; no two Si share an anion; no two Se share an anion. All the bonds between cations and anions together form isolated groups and sheets.
Volume 15.30 Å³/atom. Energy +30.6 meV/atom above DFT's lowest, where the learned potential had +22.4 above its own lowest of these.
On the final k-mesh, 5×4×1, the largest force is 0.034 eV/Å.
The gap is 5.17 eV, and the smallest direct one 5.18 eV.
The valence top lies at k = (0.000, 0.000, 0.000) in the calculated cell's axes, and is 73% F p, 14% Se s and 10% Se p. Its inverse masses along x, y and z are 0.01, 0.48 and 0.00 per electron mass.
The conduction bottom lies at k = (0.400, 0.000, 0.000) in the calculated cell's axes, and is 54% Se p, 31% F p, 9% Se d and 4% F s. Its inverse masses along x, y and z are 0.39, 0.09 and 0.01 per electron mass.
The relaxation and the bands in r²SCAN+rVV10 took 1557 s on 60 CPU cores (Intel(R) Xeon(R) Processor).
In our DFT code, on that code's own k-mesh, r²SCAN without rVV10 gives a gap of 5.16 eV and the hybrid with 48.6% exact exchange 9.52 eV. That share is 1/ε∞, with ε∞ = 2.06 from r²SCAN's linear response for F2-1, since this one's own ε∞ wasn't calculated. Adding the shift gives 9.53 eV.

S101, an ordered state, has 38 atoms in the cell that was calculated.
Its relaxation, from the learned potential's structure, with the volume in Å³/atom, the pressure in GPa, the largest force in eV/Å and the energy in meV/atom above the last step's:
15.233 +1.92 1.185 +3.68
14.942 +2.38 1.224 +3.69
15.086 +0.21 0.316 +0.67
14.996 -0.09 0.135 +0.25
14.989 -0.01 0.071 +0.14
15.001 +0.03 0.114 +0.07
14.997 -0.02 0.034 0.00
Relaxed:
P1; a 7.489, b 7.567, c 10.283, α 93.0, β 94.5, γ 100.5
Y 0.995 0.083 0.579
Y 0.629 0.705 0.594
Si 0.098 0.601 0.548
Si 0.518 0.184 0.619
Si 0.966 0.409 0.897
Se 0.361 0.410 0.297
Se 0.547 0.924 0.921
Se 0.954 0.840 0.257
F 0.512 0.761 0.029
F 0.014 0.269 0.790
F 0.870 0.670 0.133
F 0.068 0.061 0.373
F 0.144 0.528 0.963
F 0.294 0.159 0.655
F 0.133 0.594 0.707
F 0.454 0.186 0.461
F 0.325 0.906 0.864
F 0.068 0.603 0.383
F 0.351 0.595 0.212
F 0.513 0.080 0.041
F 0.742 0.209 0.586
F 0.116 0.829 0.560
F 0.522 0.334 0.215
F 0.195 0.286 0.181
F 0.080 0.371 0.527
F 0.583 0.180 0.779
F 0.856 0.987 0.168
F 0.774 0.893 0.461
F 0.869 0.289 0.999
F 0.156 0.879 0.190
F 0.535 0.716 0.793
F 0.831 0.524 0.837
F 0.540 0.411 0.638
F 0.577 0.566 0.389
F 0.326 0.626 0.532
F 0.870 0.575 0.558
F 0.847 0.906 0.710
F 0.498 0.956 0.604
Y has 8 F at 2.17–2.50 Å; Si has 4 or 6 F at 1.55–1.72 Å; Se has 4 F at 1.69–2.01 Å.
By those neighbours, the Y polyhedra share edges with one another and form isolated groups; no two Si share an anion; no two Se share an anion. All the bonds between cations and anions together form sheets.

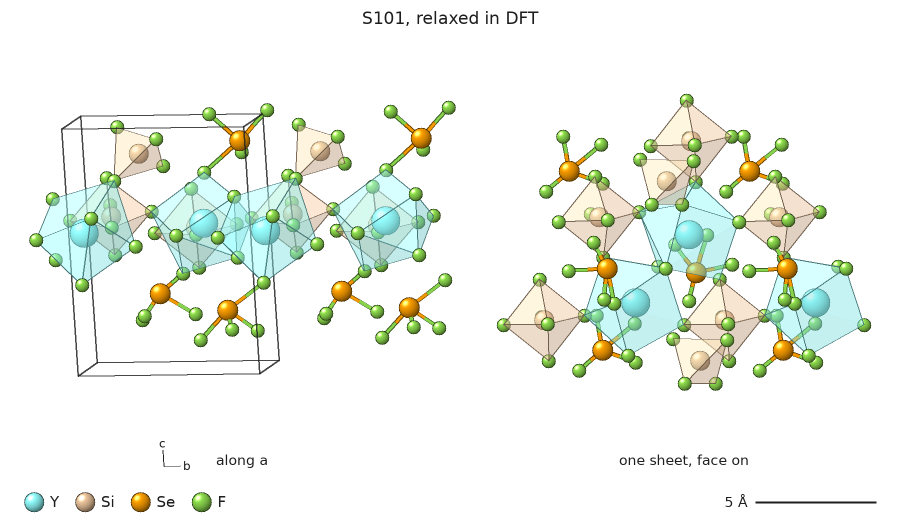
S101, relaxed in DFT, seen along a (left) and as one sheet, face on (right), with its conventional cell outlined. Polyhedra are drawn round Y and Si.

Volume 15.00 Å³/atom. Energy +8.2 meV/atom above DFT's lowest, where the learned potential had +4.1 above its own lowest of these.
On the final k-mesh, 3×3×3, the largest force is 0.036 eV/Å.
The gap is 5.73 eV, and direct to within 0.005 eV.
The valence top lies at k = (-0.333, 0.000, 0.333) in the calculated cell's axes, and is 83% F p, 9% Se s and 7% Se p. Its inverse masses along x, y and z are 0.09, 0.25 and 0.15 per electron mass.
The conduction bottom lies at k = (0.333, 0.000, 0.333) in the calculated cell's axes, and is 53% Se p, 33% F p, 8% Se d and 4% F s. Its inverse masses along x, y and z are 0.06, 0.02 and 0.01 per electron mass.
The relaxation and the bands in r²SCAN+rVV10 took 1637 s on 60 CPU cores (Intel(R) Xeon(R) Processor).
In our DFT code, on that code's own k-mesh, r²SCAN without rVV10 gives a gap of 5.76 eV and the hybrid with 48.6% exact exchange 10.45 eV. That share is 1/ε∞, with ε∞ = 2.06 from r²SCAN's linear response for F2-1, since this one's own ε∞ wasn't calculated. Adding the shift gives 10.42 eV.
The density of states per eV and atom, smeared by 0.1 eV, against the energy in eV from the valence top. An orbital's share counts only what lies in the atoms' spheres. Energies with no states are left out. Columns: total, F p, Si s, Si p, Se p, Y d.
-7.2: 0.01 0.01 0.00 0.00 0.00 0.00
-7.0: 0.27 0.16 0.05 0.00 0.00 0.00
-6.8: 0.40 0.24 0.08 0.00 0.00 0.00
-6.6: 0.11 0.06 0.02 0.00 0.00 0.00
-6.2: 0.09 0.06 0.00 0.00 0.02 0.00
-6.0: 0.46 0.28 0.00 0.00 0.09 0.00
-5.8: 0.53 0.32 0.00 0.00 0.10 0.00
-5.6: 0.43 0.26 0.00 0.00 0.09 0.00
-5.4: 0.38 0.22 0.00 0.01 0.05 0.00
-5.2: 0.70 0.43 0.00 0.04 0.07 0.01
-5.0: 0.56 0.36 0.00 0.04 0.04 0.01
-4.8: 0.60 0.41 0.00 0.06 0.01 0.01
-4.6: 0.44 0.31 0.00 0.05 0.00 0.00
-4.4: 0.04 0.03 0.00 0.00 0.00 0.00
-4.2: 0.35 0.24 0.00 0.03 0.00 0.00
-4.0: 0.18 0.13 0.00 0.01 0.00 0.00
-3.8: 0.36 0.26 0.00 0.00 0.00 0.00
-3.6: 0.68 0.51 0.00 0.00 0.00 0.01
-3.4: 1.08 0.81 0.00 0.00 0.00 0.01
-3.2: 1.26 0.96 0.00 0.00 0.00 0.01
-3.0: 1.15 0.88 0.00 0.00 0.00 0.01
-2.8: 0.88 0.69 0.00 0.00 0.00 0.01
-2.6: 0.86 0.68 0.00 0.00 0.01 0.01
-2.4: 0.95 0.76 0.00 0.00 0.00 0.01
-2.2: 1.01 0.81 0.00 0.00 0.00 0.01
-2.0: 1.12 0.90 0.00 0.00 0.00 0.02
-1.8: 1.40 1.14 0.00 0.00 0.00 0.01
-1.6: 1.12 0.92 0.00 0.00 0.00 0.01
-1.4: 0.96 0.80 0.00 0.00 0.00 0.01
-1.2: 1.23 1.02 0.00 0.00 0.00 0.01
-1.0: 1.12 0.94 0.00 0.00 0.00 0.01
-0.8: 0.97 0.81 0.00 0.00 0.00 0.01
-0.6: 0.57 0.47 0.00 0.00 0.01 0.00
-0.4: 0.60 0.50 0.00 0.00 0.01 0.00
-0.2: 0.49 0.36 0.00 0.00 0.03 0.00
0.0: 0.32 0.24 0.00 0.00 0.02 0.00
0.2: 0.01 0.01 0.00 0.00 0.00 0.00
5.6: 0.08 0.02 0.00 0.00 0.03 0.00
5.8: 0.29 0.07 0.00 0.00 0.11 0.00
6.0: 0.27 0.07 0.00 0.00 0.10 0.00
6.2: 0.14 0.04 0.00 0.00 0.06 0.00
6.6: 0.08 0.02 0.00 0.00 0.03 0.00
6.8: 0.17 0.05 0.00 0.00 0.07 0.00
7.0: 0.14 0.04 0.00 0.00 0.05 0.00
7.2: 0.34 0.09 0.00 0.00 0.12 0.01
7.4: 0.06 0.02 0.00 0.00 0.02 0.00
7.6: 0.17 0.04 0.00 0.00 0.06 0.00
7.8: 0.15 0.04 0.00 0.00 0.05 0.00
8.0: 0.34 0.09 0.00 0.00 0.11 0.02
8.2: 0.35 0.06 0.00 0.00 0.05 0.15
8.4: 0.23 0.02 0.00 0.00 0.00 0.14
8.6: 0.08 0.01 0.00 0.00 0.00 0.05
8.8: 0.11 0.01 0.01 0.00 0.00 0.04
9.0: 0.15 0.02 0.01 0.00 0.00 0.06
9.2: 0.12 0.01 0.00 0.00 0.00 0.07
9.4: 0.24 0.02 0.01 0.00 0.00 0.14
9.6: 0.34 0.03 0.01 0.00 0.00 0.22
9.8: 0.31 0.02 0.01 0.00 0.00 0.20
10.0: 0.28 0.02 0.00 0.00 0.00 0.16
10.2: 0.38 0.03 0.00 0.00 0.00 0.21
10.4: 0.29 0.03 0.00 0.00 0.00 0.11
10.6: 0.29 0.03 0.00 0.00 0.00 0.12
10.8: 0.21 0.02 0.00 0.00 0.00 0.09
11.0: 0.26 0.03 0.00 0.00 0.00 0.10
11.2: 0.18 0.02 0.00 0.00 0.00 0.03
11.4: 0.20 0.02 0.01 0.00 0.00 0.01
11.6: 0.19 0.02 0.01 0.00 0.00 0.01
11.8: 0.16 0.02 0.00 0.01 0.00 0.01
12.0: 0.20 0.03 0.01 0.01 0.00 0.01
12.2: 0.16 0.02 0.00 0.01 0.00 0.01
12.4: 0.23 0.03 0.01 0.01 0.00 0.01
12.6: 0.30 0.04 0.01 0.02 0.00 0.01
12.8: 0.30 0.04 0.01 0.02 0.00 0.01
13.0: 0.27 0.03 0.01 0.01 0.00 0.00
13.2: 0.28 0.04 0.01 0.01 0.01 0.01
13.4: 0.31 0.04 0.02 0.01 0.01 0.01
13.6: 0.29 0.04 0.02 0.01 0.01 0.01
13.8: 0.34 0.05 0.02 0.01 0.01 0.01
14.0: 0.36 0.05 0.02 0.01 0.01 0.00

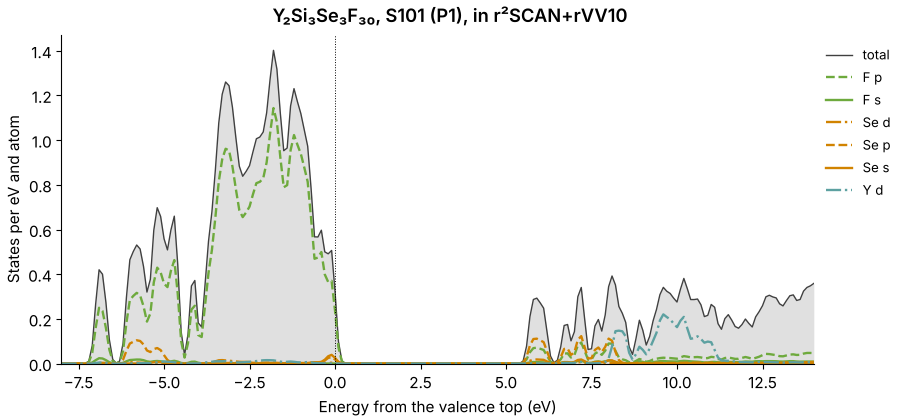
Density of states of S101, smeared by 0.1 eV. The gap on the k-mesh is 5.73 eV. The valence top has most weight on F p, and the conduction bottom on Se p. No bands along a path were calculated for this cell of 38 atoms.

S1063, an ordered state, has 38 atoms in the cell that was calculated.
Relaxed:
P1; a 5.133, b 5.653, c 19.570, α 83.2, β 87.3, γ 89.5
Y 0.490 0.638 0.896
Y 0.912 0.161 0.875
Si 0.562 0.180 0.180
Si 0.851 0.670 0.335
Si 0.300 0.107 0.452
Se 0.958 0.678 0.051
Se 0.433 0.067 0.728
Se 0.880 0.563 0.620
F 0.149 0.677 0.568
F 0.300 0.793 0.759
F 0.260 0.073 0.655
F 0.691 0.927 0.683
F 0.290 0.598 0.003
F 0.349 0.278 0.384
F 0.684 0.724 0.566
F 0.444 0.866 0.445
F 0.892 0.316 0.579
F 0.412 0.224 0.513
F 0.564 0.434 0.664
F 0.285 0.986 0.893
F 0.625 0.397 0.821
F 0.714 0.897 0.820
F 0.108 0.206 0.764
F 0.973 0.519 0.280
F 0.322 0.014 0.178
F 0.646 0.291 0.105
F 0.799 0.038 0.212
F 0.489 0.386 0.224
F 0.107 0.581 0.126
F 0.694 0.788 0.099
F 0.092 0.955 0.044
F 0.700 0.343 0.953
F 0.777 0.849 0.951
F 0.117 0.498 0.876
F 0.019 0.899 0.338
F 0.850 0.520 0.407
F 0.566 0.742 0.317
F 0.002 0.063 0.466
Y has 7 F at 2.15–2.32 Å; Si has 4 F at 1.56–1.57 Å; Se has 4 F at 1.69–1.98 Å.
By those neighbours, the Y polyhedra share corners and edges with one another and form sheets; no two Si share an anion; no two Se share an anion. All the bonds between cations and anions together form isolated groups and sheets.
Volume 14.82 Å³/atom. Energy +31.4 meV/atom above DFT's lowest, where the learned potential had +23.7 above its own lowest of these.
On the final k-mesh, 5×4×2, the largest force is 0.039 eV/Å.
The gap is 5.34 eV, and direct to within rounding.
The valence top lies at k = (0.000, 0.000, 0.500) in the calculated cell's axes, and is 77% F p, 12% Se s and 8% Se p. Its inverse masses along x, y and z are 0.17, 0.10 and 0.02 per electron mass.
The conduction bottom lies at k = (0.000, 0.000, 0.000) in the calculated cell's axes, and is 56% Se p, 30% F p, 10% Se d and 3% F s. Its inverse masses along x, y and z are 0.20, 0.10 and 0.00 per electron mass.
The relaxation and the bands in r²SCAN+rVV10 took 2355 s on 60 CPU cores (Intel(R) Xeon(R) Processor).
In our DFT code, on that code's own k-mesh, r²SCAN without rVV10 gives a gap of 5.36 eV and the hybrid with 48.6% exact exchange 9.92 eV. That share is 1/ε∞, with ε∞ = 2.06 from r²SCAN's linear response for F2-1, since this one's own ε∞ wasn't calculated. Adding the shift gives 9.90 eV.

S1065, an ordered state, has 38 atoms in the cell that was calculated.
Relaxed:
P1; a 5.160, b 5.621, c 19.714, α 84.9, β 83.1, γ 89.3
Y 0.329 0.568 0.134
Y 0.762 0.092 0.110
Si 0.833 0.498 0.819
Si 0.385 0.057 0.690
Si 0.920 0.601 0.561
Se 0.329 0.009 0.956
Se 0.751 0.667 0.280
Se 0.549 0.274 0.436
F 0.490 0.294 0.346
F 0.092 0.547 0.239
F 0.897 0.940 0.261
F 0.896 0.612 0.355
F 0.624 0.202 0.522
F 0.792 0.460 0.628
F 0.340 0.039 0.448
F 0.100 0.436 0.515
F 0.826 0.124 0.410
F 0.705 0.704 0.517
F 0.495 0.801 0.330
F 0.967 0.743 0.112
F 0.605 0.337 0.185
F 0.128 0.227 0.132
F 0.527 0.835 0.188
F 0.487 0.174 0.751
F 0.052 0.625 0.850
F 0.648 0.362 0.878
F 0.966 0.317 0.770
F 0.666 0.679 0.778
F 0.591 0.870 0.909
F 0.185 0.075 0.883
F 0.187 0.735 0.973
F 0.563 0.380 0.054
F 0.995 0.119 0.003
F 0.487 0.875 0.057
F 0.171 0.867 0.718
F 0.617 0.930 0.649
F 0.269 0.255 0.642
F 0.096 0.806 0.579
Y has 7 F at 2.15–2.28 Å; Si has 4 F at 1.56–1.57 Å; Se has 4 F at 1.70–1.99 Å.
By those neighbours, the Y polyhedra share corners and edges with one another and form sheets; no two Si share an anion; no two Se share an anion. All the bonds between cations and anions together form isolated groups and sheets.
Volume 14.88 Å³/atom. Energy +31.3 meV/atom above DFT's lowest, where the learned potential had +23.8 above its own lowest of these.
On the final k-mesh, 5×4×2, the largest force is 0.040 eV/Å.
The gap is 5.34 eV, and the smallest direct one 5.43 eV.
The valence top lies at k = (0.000, 0.000, 0.500) in the calculated cell's axes, and is 79% F p, 10% Se s and 7% Se p. Its inverse masses along x, y and z are 0.20, 0.05 and 0.02 per electron mass.
The conduction bottom lies at k = (0.400, 0.000, 0.000) in the calculated cell's axes, and is 52% Se p, 33% F p, 9% Se d and 4% F s. Its inverse masses along x, y and z are 0.24, 0.22 and 0.00 per electron mass.
The relaxation and the bands in r²SCAN+rVV10 took 23.67 CPU core-hours.
In our DFT code, on that code's own k-mesh, r²SCAN without rVV10 gives a gap of 5.39 eV and the hybrid with 48.6% exact exchange 9.96 eV. That share is 1/ε∞, with ε∞ = 2.06 from r²SCAN's linear response for F2-1, since this one's own ε∞ wasn't calculated. Adding the shift gives 9.91 eV.

S110, an ordered state, has 38 atoms in the cell that was calculated.
Relaxed:
P1; a 7.482, b 7.546, c 10.740, α 80.3, β 87.5, γ 78.9
Y 0.885 0.066 0.606
Y 0.256 0.685 0.589
Si 0.369 0.165 0.559
Si 0.775 0.581 0.633
Si 0.202 0.427 0.941
Se 0.532 0.506 0.300
Se 0.599 0.845 0.872
Se 0.090 0.118 0.293
F 0.760 0.764 0.983
F 0.257 0.499 0.800
F 0.244 0.036 0.179
F 0.887 0.226 0.403
F 0.081 0.282 0.935
F 0.793 0.349 0.661
F 0.100 0.859 0.711
F 0.733 0.587 0.483
F 0.761 0.018 0.800
F 0.340 0.243 0.402
F 0.346 0.540 0.209
F 0.494 0.013 0.952
F 0.757 0.814 0.609
F 0.139 0.191 0.578
F 0.607 0.698 0.233
F 0.656 0.386 0.191
F 0.596 0.149 0.534
F 0.397 0.091 0.711
F 0.925 0.039 0.229
F 0.047 0.887 0.474
F 0.098 0.594 0.998
F 0.050 0.330 0.202
F 0.459 0.698 0.952
F 0.380 0.338 0.014
F 0.543 0.614 0.667
F 0.361 0.678 0.395
F 0.357 0.385 0.580
F 0.380 0.947 0.532
F 0.810 0.579 0.786
F 0.004 0.556 0.603
Y has 8 F at 2.16–2.45 Å; Si has 4 or 6 F at 1.55–1.74 Å; Se has 4 F at 1.69–2.01 Å.
By those neighbours, the Y polyhedra share edges with one another and form isolated groups; no two Si share an anion; no two Se share an anion. All the bonds between cations and anions together form sheets.
Volume 15.43 Å³/atom. Energy +9.0 meV/atom above DFT's lowest, where the learned potential had +4.5 above its own lowest of these.
On the final k-mesh, 3×3×2, the largest force is 0.037 eV/Å.
The gap is 5.70 eV, and the smallest direct one 5.71 eV.
The valence top lies at k = (0.000, 0.333, 0.000) in the calculated cell's axes, and is 78% F p, 12% Se s and 8% Se p. Its inverse masses along x, y and z are 0.21, 0.03 and 0.02 per electron mass.
The conduction bottom lies at k = (0.000, 0.000, 0.000) in the calculated cell's axes, and is 53% Se p, 32% F p, 9% Se d and 4% F s. Its inverse masses along x, y and z are 0.08, 0.03 and 0.01 per electron mass.
The relaxation and the bands in r²SCAN+rVV10 took 1625 s on 60 CPU cores (Intel(R) Xeon(R) Processor).
In our DFT code, on that code's own k-mesh, r²SCAN without rVV10 gives a gap of 5.72 eV and the hybrid with 48.6% exact exchange 10.38 eV. That share is 1/ε∞, with ε∞ = 2.06 from r²SCAN's linear response for F2-1, since this one's own ε∞ wasn't calculated. Adding the shift gives 10.36 eV.

S1180, an ordered state, has 38 atoms in the cell that was calculated.
Relaxed:
P1; a 5.048, b 5.731, c 19.821, α 92.9, β 95.7, γ 99.2
Y 0.927 0.580 0.094
Y 0.436 0.075 0.143
Si 0.187 0.413 0.801
Si 0.550 0.909 0.684
Si 0.996 0.353 0.554
Se 0.846 0.023 0.976
Se 0.009 0.368 0.283
Se 0.521 0.726 0.422
F 0.735 0.944 0.391
F 0.745 0.406 0.183
F 0.797 0.100 0.267
F 0.761 0.461 0.332
F 0.954 0.306 0.945
F 0.122 0.145 0.585
F 0.333 0.903 0.460
F 0.994 0.554 0.609
F 0.293 0.744 0.343
F 0.175 0.448 0.497
F 0.161 0.271 0.355
F 0.194 0.320 0.097
F 0.776 0.891 0.135
F 0.239 0.741 0.179
F 0.259 0.212 0.236
F 0.266 0.929 0.706
F 0.871 0.375 0.795
F 0.291 0.195 0.831
F 0.308 0.644 0.846
F 0.282 0.439 0.728
F 0.532 0.016 0.937
F 0.705 0.695 0.001
F 0.951 0.888 0.907
F 0.753 0.767 0.498
F 0.225 0.850 0.054
F 0.655 0.243 0.057
F 0.682 0.155 0.661
F 0.524 0.721 0.623
F 0.734 0.839 0.745
F 0.704 0.265 0.519
Y has 7 F at 2.16–2.30 Å; Si has 4 F at 1.55–1.57 Å; Se has 4 F at 1.69–2.00 Å.
By those neighbours, the Y polyhedra share corners and edges with one another and form sheets; no two Si share an anion; no two Se share an anion. All the bonds between cations and anions together form isolated groups and sheets.
Volume 14.79 Å³/atom. Energy +33.1 meV/atom above DFT's lowest, where the learned potential had +25.9 above its own lowest of these.
On the final k-mesh, 5×4×2, the largest force is 0.033 eV/Å.
The gap is 5.11 eV, and the smallest direct one 5.17 eV.
The valence top lies at k = (0.000, 0.500, 0.000) in the calculated cell's axes, and is 79% F p, 12% Se s and 8% Se p. Its inverse masses along x, y and z are 0.00, 0.25 and 0.00 per electron mass.
The conduction bottom lies at k = (0.400, 0.000, 0.500) in the calculated cell's axes, and is 52% Se p, 32% F p, 9% Se d and 4% F s. Its inverse masses along x, y and z are 0.06, 0.11 and -0.01 per electron mass.
The relaxation and the bands in r²SCAN+rVV10 took 30.92 CPU core-hours.
In our DFT code, on that code's own k-mesh, r²SCAN without rVV10 gives a gap of 5.16 eV and the hybrid with 48.6% exact exchange 9.69 eV. That share is 1/ε∞, with ε∞ = 2.06 from r²SCAN's linear response for F2-1, since this one's own ε∞ wasn't calculated. Adding the shift gives 9.64 eV.

S1395, an ordered state, has 38 atoms in the cell that was calculated.
Relaxed:
P1; a 5.084, b 5.812, c 18.991, α 82.7, β 83.1, γ 88.0
Y 0.589 0.584 0.887
Y 0.008 0.095 0.887
Si 0.442 0.225 0.188
Si 0.874 0.687 0.317
Si 0.429 0.151 0.438
Se 0.031 0.694 0.056
Se 0.178 0.821 0.719
Se 0.736 0.541 0.582
F 0.866 0.499 0.661
F 0.462 0.688 0.771
F 0.948 0.991 0.672
F 0.416 0.874 0.646
F 0.353 0.590 0.004
F 0.044 0.540 0.370
F 0.046 0.679 0.547
F 0.567 0.954 0.485
F 0.864 0.298 0.547
F 0.398 0.373 0.477
F 0.468 0.368 0.627
F 0.401 0.933 0.887
F 0.798 0.340 0.818
F 0.907 0.822 0.821
F 0.255 0.072 0.751
F 0.837 0.552 0.253
F 0.209 0.183 0.145
F 0.673 0.343 0.135
F 0.544 0.989 0.225
F 0.343 0.383 0.246
F 0.208 0.689 0.128
F 0.767 0.843 0.101
F 0.148 0.965 0.021
F 0.741 0.286 0.957
F 0.845 0.772 0.955
F 0.229 0.404 0.887
F 0.017 0.920 0.289
F 0.597 0.735 0.358
F 0.610 0.214 0.366
F 0.154 0.069 0.423
Y has 6 or 8 F at 2.14–2.39 Å; Si has 4 F at 1.56–1.57 Å; Se has 4 F at 1.71–1.93 Å.
By those neighbours, the Y polyhedra share corners and edges with one another and form sheets; no two Si share an anion; no two Se share an anion. All the bonds between cations and anions together form isolated groups and sheets.
Volume 14.54 Å³/atom. Energy +36.0 meV/atom above DFT's lowest, where the learned potential had +30.1 above its own lowest of these.
On the final k-mesh, 5×4×2, the largest force is 0.041 eV/Å.
The gap is 5.45 eV, and direct.
The valence top lies at k = (0.000, 0.000, 0.500) in the calculated cell's axes, and is 77% F p, 10% Se s and 10% Se p. Its inverse masses along x, y and z are 0.08, 0.06 and 0.01 per electron mass.
The conduction bottom lies at k = (0.000, 0.000, 0.500) in the calculated cell's axes, and is 53% Se p, 32% F p, 7% Se d and 4% F s. Its inverse masses along x, y and z are 0.10, 0.07 and 0.10 per electron mass.
The relaxation and the bands in r²SCAN+rVV10 took 47.92 CPU core-hours.
In our DFT code, on that code's own k-mesh, r²SCAN without rVV10 gives a gap of 5.48 eV and the hybrid with 48.6% exact exchange 9.99 eV. That share is 1/ε∞, with ε∞ = 2.06 from r²SCAN's linear response for F2-1, since this one's own ε∞ wasn't calculated. Adding the shift gives 9.97 eV.

S597, an ordered state, has 38 atoms in the cell that was calculated.
Relaxed:
P1; a 6.282, b 7.591, c 15.092, α 98.9, β 99.6, γ 100.3
Y 0.913 0.502 0.554
Y 0.516 0.158 0.615
Si 0.996 0.012 0.516
Si 0.432 0.651 0.653
Si 0.199 0.567 0.031
Se 0.566 0.445 0.855
Se 0.975 0.645 0.313
Se 0.418 0.338 0.338
F 0.548 0.215 0.767
F 0.180 0.644 0.682
F 0.608 0.312 0.933
F 0.139 0.085 0.626
F 0.498 0.131 0.319
F 0.752 0.009 0.551
F 0.991 0.479 0.065
F 0.252 0.016 0.488
F 0.704 0.658 0.276
F 0.412 0.589 0.105
F 0.559 0.696 0.762
F 0.292 0.568 0.346
F 0.877 0.945 0.408
F 0.458 0.874 0.649
F 0.349 0.324 0.222
F 0.063 0.752 0.228
F 0.625 0.635 0.943
F 0.577 0.317 0.503
F 0.831 0.493 0.842
F 0.922 0.438 0.243
F 0.673 0.652 0.616
F 0.017 0.237 0.508
F 0.981 0.793 0.531
F 0.402 0.422 0.655
F 0.834 0.346 0.658
F 0.289 0.590 0.543
F 0.174 0.754 0.005
F 0.216 0.432 0.943
F 0.852 0.484 0.404
F 0.166 0.231 0.349
Y has 8 F at 2.17–2.38 Å; Si has 4 or 6 F at 1.56–1.72 Å; Se has 3 or 4 F at 1.69–2.00 Å (uncounted ones from 2.04).
By those neighbours, the Y polyhedra share edges with one another and form isolated groups; no two Si share an anion; no two Se share an anion. All the bonds between cations and anions together form isolated groups and sheets.
Volume 18.04 Å³/atom. Energy +19.3 meV/atom above DFT's lowest, where the learned potential had +13.1 above its own lowest of these.
On the final k-mesh, 4×3×2, the largest force is 0.028 eV/Å.
The gap is 5.27 eV, and the smallest direct one 5.36 eV.
The valence top lies at k = (0.000, 0.000, 0.500) in the calculated cell's axes, and is 74% F p, 15% Se s and 9% Se p. Its inverse masses along x, y and z are 0.41, 0.04 and 0.00 per electron mass.
The conduction bottom lies at k = (0.500, 0.000, 0.000) in the calculated cell's axes, and is 53% Se p, 32% F p, 9% Se d and 4% F s. Its inverse masses along x, y and z are 0.23, 0.03 and 0.01 per electron mass.
The relaxation and the bands in r²SCAN+rVV10 took 29.88 CPU core-hours.
In our DFT code, on that code's own k-mesh, r²SCAN without rVV10 gives a gap of 5.30 eV and the hybrid with 48.6% exact exchange 9.74 eV. That share is 1/ε∞, with ε∞ = 2.06 from r²SCAN's linear response for F2-1, since this one's own ε∞ wasn't calculated. Adding the shift gives 9.71 eV.

S73, an ordered state, has 38 atoms in the cell that was calculated.
Its relaxation, from the learned potential's structure, with the volume in Å³/atom, the pressure in GPa, the largest force in eV/Å and the energy in meV/atom above the last step's:
14.126 +2.08 1.274 +3.74
13.846 +2.70 1.278 +3.78
13.984 +0.06 0.127 +0.41
13.950 -0.26 0.266 +0.69
13.967 +0.06 0.070 +0.10
13.959 -0.03 0.071 +0.10
13.954 -0.01 0.039 0.00
Relaxed:
P1; a 6.287, b 7.697, c 11.438, α 97.9, β 99.1, γ 100.2
Y 0.545 0.908 0.966
Y 0.014 0.324 0.090
Si 0.114 0.840 0.087
Si 0.258 0.656 0.644
Si 0.434 0.376 0.937
Se 0.846 0.672 0.351
Se 0.276 0.287 0.429
Se 0.788 0.218 0.734
F 0.269 0.201 0.562
F 0.774 0.840 0.447
F 0.738 0.122 0.105
F 0.866 0.467 0.234
F 0.976 0.101 0.695
F 0.111 0.549 0.723
F 0.647 0.698 0.241
F 0.063 0.859 0.225
F 0.391 0.884 0.134
F 0.168 0.823 0.945
F 0.401 0.377 0.080
F 0.459 0.366 0.795
F 0.105 0.524 0.514
F 0.757 0.294 0.598
F 0.008 0.183 0.382
F 0.570 0.050 0.676
F 0.680 0.515 0.406
F 0.384 0.114 0.370
F 0.236 0.355 0.267
F 0.474 0.595 0.610
F 0.419 0.787 0.772
F 0.184 0.827 0.600
F 0.459 0.600 0.956
F 0.150 0.346 0.905
F 0.713 0.400 0.980
F 0.404 0.146 0.919
F 0.799 0.080 0.881
F 0.843 0.797 0.026
F 0.129 0.063 0.087
F 0.108 0.618 0.082
Y has 8 F at 2.16–2.42 Å; Si has 5 or 6 F at 1.59–1.73 Å; Se has 3 or 4 F at 1.68–1.99 Å.
By those neighbours, the Y polyhedra share corners with one another and form isolated groups; no two Si share an anion; no two Se share an anion. All the bonds between cations and anions together form isolated groups and sheets.

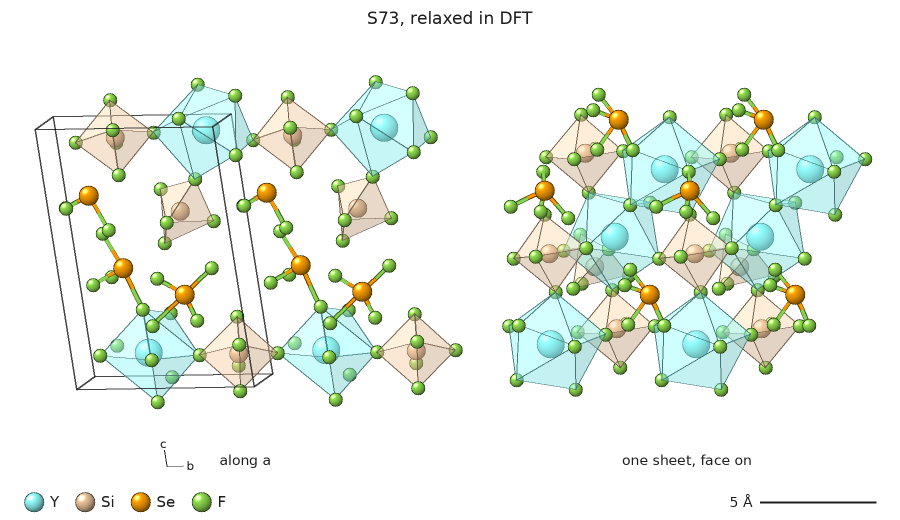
S73, relaxed in DFT, seen along a (left) and as one sheet, face on (right), with its conventional cell outlined. Polyhedra are drawn round Y and Si.

Volume 13.95 Å³/atom. Energy +4.5 meV/atom above DFT's lowest, where the learned potential had +3.8 above its own lowest of these.
On the final k-mesh, 4×3×2, the largest force is 0.038 eV/Å.
The gap is 5.75 eV, and the smallest direct one 5.77 eV.
The valence top lies at k = (0.000, 0.333, 0.500) in the calculated cell's axes, and is 75% F p, 12% Se s and 9% Se p. Its inverse masses along x, y and z are 0.01, 0.03 and 0.03 per electron mass.
The conduction bottom lies at k = (0.500, 0.000, 0.500) in the calculated cell's axes, and is 54% Se p, 31% F p, 8% Se d and 4% F s. Its inverse masses along x, y and z are 0.33, 0.04 and 0.01 per electron mass.
The relaxation and the bands in r²SCAN+rVV10 took 18.13 CPU core-hours.
In our DFT code, on that code's own k-mesh, r²SCAN without rVV10 gives a gap of 5.80 eV and the hybrid with 48.6% exact exchange 10.38 eV. That share is 1/ε∞, with ε∞ = 2.06 from r²SCAN's linear response for F2-1, since this one's own ε∞ wasn't calculated. Adding the shift gives 10.33 eV.
The density of states per eV and atom, smeared by 0.1 eV, against the energy in eV from the valence top. An orbital's share counts only what lies in the atoms' spheres. Energies with no states are left out. Columns: total, F p, Se p.
-7.0: 0.07 0.04 0.00
-6.8: 0.22 0.13 0.00
-6.6: 0.22 0.12 0.00
-6.4: 0.10 0.06 0.00
-6.2: 0.22 0.13 0.01
-6.0: 0.46 0.28 0.09
-5.8: 0.39 0.23 0.07
-5.6: 0.56 0.33 0.11
-5.4: 0.30 0.17 0.06
-5.2: 0.44 0.26 0.06
-5.0: 0.54 0.34 0.05
-4.8: 0.30 0.20 0.01
-4.6: 0.48 0.33 0.01
-4.4: 0.40 0.27 0.00
-4.2: 0.29 0.20 0.00
-4.0: 0.40 0.28 0.00
-3.8: 0.27 0.19 0.00
-3.6: 0.53 0.39 0.00
-3.4: 0.93 0.69 0.00
-3.2: 1.04 0.78 0.00
-3.0: 1.04 0.80 0.00
-2.8: 0.86 0.67 0.00
-2.6: 1.02 0.80 0.00
-2.4: 0.87 0.69 0.00
-2.2: 0.95 0.76 0.00
-2.0: 1.01 0.81 0.00
-1.8: 1.14 0.92 0.00
-1.6: 1.12 0.92 0.00
-1.4: 1.26 1.04 0.00
-1.2: 1.28 1.06 0.00
-1.0: 1.17 0.98 0.00
-0.8: 1.08 0.91 0.01
-0.6: 1.29 1.09 0.01
-0.4: 0.77 0.65 0.01
-0.2: 0.36 0.28 0.02
0.0: 0.29 0.20 0.02
0.2: 0.02 0.02 0.00
5.6: 0.02 0.01 0.01
5.8: 0.26 0.06 0.10
6.0: 0.24 0.06 0.09

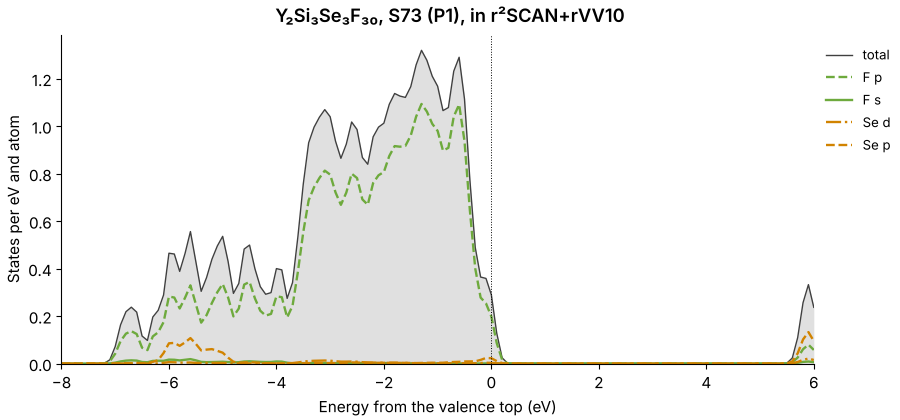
Density of states of S73, smeared by 0.1 eV. The gap on the k-mesh is 5.75 eV. The valence top has most weight on F p, and the conduction bottom on Se p. No bands along a path were calculated for this cell of 38 atoms.

S827, an ordered state, has 38 atoms in the cell that was calculated.
Relaxed:
P1; a 5.139, b 5.661, c 19.510, α 97.6, β 93.3, γ 91.0
Y 0.480 0.494 0.098
Y 0.901 0.990 0.119
Si 0.451 0.636 0.816
Si 0.921 0.088 0.687
Si 0.415 0.521 0.560
Se 0.947 0.269 0.950
Se 0.414 0.222 0.276
Se 0.818 0.779 0.400
F 0.000 0.807 0.332
F 0.316 0.485 0.250
F 0.247 0.278 0.349
F 0.693 0.381 0.321
F 0.259 0.452 0.991
F 0.085 0.205 0.635
F 0.116 0.711 0.446
F 0.594 0.675 0.520
F 0.857 0.063 0.441
F 0.315 0.296 0.510
F 0.549 0.895 0.348
F 0.107 0.333 0.115
F 0.717 0.733 0.176
F 0.610 0.235 0.171
F 0.090 0.090 0.230
F 0.823 0.282 0.744
F 0.228 0.764 0.856
F 0.647 0.537 0.869
F 0.601 0.808 0.775
F 0.330 0.425 0.763
F 0.119 0.252 0.876
F 0.722 0.061 0.903
F 0.101 0.037 0.982
F 0.756 0.690 0.042
F 0.680 0.187 0.040
F 0.276 0.832 0.105
F 0.095 0.910 0.723
F 0.681 0.951 0.646
F 0.586 0.441 0.622
F 0.184 0.671 0.589
Y has 7 F at 2.15–2.31 Å; Si has 4 F at 1.56–1.57 Å; Se has 4 F at 1.69–1.97 Å.
By those neighbours, the Y polyhedra share corners and edges with one another and form sheets; no two Si share an anion; no two Se share an anion. All the bonds between cations and anions together form isolated groups and sheets.
Volume 14.78 Å³/atom. Energy +26.7 meV/atom above DFT's lowest, where the learned potential had +18.9 above its own lowest of these.
On the final k-mesh, 5×4×2, the largest force is 0.032 eV/Å.
The gap is 5.39 eV, and direct.
The valence top lies at k = (0.000, 0.000, 0.500) in the calculated cell's axes, and is 74% F p, 14% Se s and 9% Se p. Its inverse masses along x, y and z are 0.06, 0.47 and 0.00 per electron mass.
The conduction bottom lies at k = (0.000, 0.000, 0.500) in the calculated cell's axes, and is 53% Se p, 32% F p, 7% Se d and 4% F s. Its inverse masses along x, y and z are 0.08, 0.07 and 0.02 per electron mass.
The relaxation and the bands in r²SCAN+rVV10 took 26 CPU core-hours.
In our DFT code, on that code's own k-mesh, r²SCAN without rVV10 gives a gap of 5.41 eV and the hybrid with 48.6% exact exchange 9.86 eV. That share is 1/ε∞, with ε∞ = 2.06 from r²SCAN's linear response for F2-1, since this one's own ε∞ wasn't calculated. Adding the shift gives 9.85 eV.

S838, an ordered state, has 38 atoms in the cell that was calculated.
Relaxed:
P1; a 5.197, b 5.690, c 18.653, α 85.3, β 86.4, γ 89.2
Y 0.463 0.582 0.892
Y 0.885 0.101 0.872
Si 0.471 0.201 0.193
Si 0.945 0.644 0.326
Si 0.453 0.123 0.451
Se 0.938 0.681 0.054
Se 0.410 0.993 0.717
Se 0.800 0.527 0.586
F 0.004 0.486 0.654
F 0.287 0.723 0.750
F 0.237 0.996 0.642
F 0.662 0.844 0.667
F 0.262 0.574 0.006
F 0.134 0.512 0.378
F 0.052 0.683 0.535
F 0.570 0.917 0.500
F 0.895 0.278 0.545
F 0.410 0.341 0.496
F 0.572 0.334 0.646
F 0.250 0.922 0.889
F 0.609 0.333 0.815
F 0.690 0.835 0.814
F 0.098 0.125 0.759
F 0.872 0.482 0.267
F 0.233 0.123 0.154
F 0.680 0.306 0.135
F 0.589 0.989 0.239
F 0.382 0.395 0.244
F 0.099 0.642 0.132
F 0.679 0.816 0.101
F 0.063 0.955 0.032
F 0.662 0.294 0.953
F 0.745 0.796 0.950
F 0.098 0.429 0.875
F 0.077 0.873 0.290
F 0.694 0.709 0.371
F 0.646 0.196 0.385
F 0.193 0.041 0.424
Y has 7 F at 2.16–2.31 Å; Si has 4 F at 1.56–1.57 Å; Se has 4 F at 1.69–1.97 Å.
By those neighbours, the Y polyhedra share corners and edges with one another and form sheets; no two Si share an anion; no two Se share an anion. All the bonds between cations and anions together form isolated groups and sheets.
Volume 14.44 Å³/atom. Energy +25.6 meV/atom above DFT's lowest, where the learned potential had +19.0 above its own lowest of these.
On the final k-mesh, 5×4×2, the largest force is 0.038 eV/Å.
The gap is 5.27 eV, and direct.
The valence top lies at k = (0.000, 0.000, 0.500) in the calculated cell's axes, and is 73% F p, 14% Se s and 9% Se p. Its inverse masses along x, y and z are 0.10, 0.51 and 0.01 per electron mass.
The conduction bottom lies at k = (0.000, 0.000, 0.500) in the calculated cell's axes, and is 55% Se p, 31% F p, 8% Se d and 4% F s. Its inverse masses along x, y and z are 0.01, 0.08 and 0.00 per electron mass.
The relaxation and the bands in r²SCAN+rVV10 took 24.07 CPU core-hours.
In our DFT code, on that code's own k-mesh, r²SCAN without rVV10 gives a gap of 5.28 eV and the hybrid with 48.6% exact exchange 9.66 eV. That share is 1/ε∞, with ε∞ = 2.06 from r²SCAN's linear response for F2-1, since this one's own ε∞ wasn't calculated. Adding the shift gives 9.65 eV.

S843, an ordered state, has 38 atoms in the cell that was calculated.
Relaxed:
P1; a 5.196, b 5.522, c 18.455, α 92.8, β 96.8, γ 90.7
Y 0.621 0.198 0.021
Y 0.035 0.659 0.778
Si 0.103 0.698 0.994
Si 0.527 0.153 0.807
Si 0.821 0.215 0.178
Se 0.487 0.667 0.606
Se 0.041 0.141 0.471
Se 0.386 0.542 0.276
F 0.239 0.767 0.320
F 0.018 0.030 0.219
F 0.358 0.905 0.829
F 0.801 0.984 0.809
F 0.257 0.325 0.812
F 0.705 0.403 0.790
F 0.604 0.409 0.131
F 0.153 0.740 0.082
F 0.586 0.382 0.624
F 0.980 0.852 0.437
F 0.333 0.021 0.522
F 0.672 0.613 0.327
F 0.050 0.649 0.902
F 0.602 0.220 0.897
F 0.994 0.238 0.106
F 0.644 0.990 0.126
F 0.443 0.087 0.720
F 0.819 0.754 0.676
F 0.298 0.335 0.332
F 0.975 0.465 0.221
F 0.908 0.120 0.551
F 0.296 0.601 0.699
F 0.612 0.210 0.243
F 0.666 0.655 0.533
F 0.278 0.434 0.996
F 0.824 0.536 0.998
F 0.374 0.867 0.983
F 0.923 0.954 0.983
F 0.725 0.212 0.429
F 0.211 0.541 0.551
Y has 7 or 8 F at 2.12–2.34 Å; Si has 6 F at 1.61–1.76 Å; Se has 3 or 4 F at 1.69–1.83 Å.
By those neighbours, no two Y share an anion; no two Si share an anion; no two Se share an anion. All the bonds between cations and anions together form isolated groups and sheets.
Volume 13.82 Å³/atom. Energy +19.2 meV/atom above DFT's lowest, where the learned potential had +19.1 above its own lowest of these.
On the final k-mesh, 5×4×2, the largest force is 0.016 eV/Å.
The gap is 4.79 eV, and the smallest direct one 4.92 eV.
The valence top lies at k = (0.000, 0.000, 0.000) in the calculated cell's axes, and is 74% F p, 13% Se s and 10% Se p. Its inverse masses along x, y and z are 0.20, 0.32 and 0.00 per electron mass.
The conduction bottom lies at k = (0.000, 0.500, 0.000) in the calculated cell's axes, and is 53% Se p, 32% F p, 8% Se d and 4% F s. Its inverse masses along x, y and z are 0.03, 0.32 and 0.00 per electron mass.
The relaxation and the bands in r²SCAN+rVV10 took 31.67 CPU core-hours.
In our DFT code, on that code's own k-mesh, r²SCAN without rVV10 gives a gap of 4.83 eV and the hybrid with 48.6% exact exchange 9.23 eV. That share is 1/ε∞, with ε∞ = 2.06 from r²SCAN's linear response for F2-1, since this one's own ε∞ wasn't calculated. Adding the shift gives 9.19 eV.

S95, an ordered state, has 38 atoms in the cell that was calculated.
Its relaxation, from the learned potential's structure, with the volume in Å³/atom, the pressure in GPa, the largest force in eV/Å and the energy in meV/atom above the last step's:
15.652 +1.87 1.243 +3.70
15.367 +2.27 1.272 +3.63
15.432 +0.14 0.281 +0.80
15.440 -0.29 0.275 +0.64
15.438 -0.07 0.204 +0.45
15.382 +0.20 0.228 +0.57
15.376 +0.01 0.065 +0.09
15.372 -0.04 0.102 +0.13
15.358 -0.02 0.021 0.00
Relaxed:
P1; a 7.489, b 7.565, c 11.077, α 105.2, β 97.6, γ 100.9
Y 0.514 0.442 0.393
Y 0.150 0.067 0.410
Si 0.046 0.553 0.440
Si 0.617 0.952 0.367
Si 0.111 0.715 0.062
Se 0.966 0.937 0.697
Se 0.726 0.171 0.128
Se 0.408 0.565 0.710
F 0.916 0.617 0.978
F 0.584 0.359 0.199
F 0.285 0.516 0.827
F 0.578 0.641 0.597
F 0.533 0.068 0.015
F 0.590 0.716 0.340
F 0.976 0.454 0.285
F 0.702 0.989 0.519
F 0.219 0.851 0.000
F 0.118 0.658 0.599
F 0.180 0.993 0.790
F 0.218 0.567 0.089
F 0.808 0.319 0.046
F 0.271 0.575 0.423
F 0.902 0.132 0.774
F 0.882 0.818 0.800
F 0.826 0.541 0.462
F 0.642 0.190 0.391
F 0.586 0.492 0.776
F 0.391 0.292 0.526
F 0.539 0.919 0.213
F 0.483 0.795 0.800
F 0.083 0.837 0.196
F 0.843 0.007 0.050
F 0.839 0.977 0.334
F 0.102 0.104 0.607
F 0.054 0.771 0.422
F 0.041 0.339 0.464
F 0.269 0.215 0.287
F 0.396 0.935 0.395
Y has 8 F at 2.16–2.47 Å; Si has 4 or 6 F at 1.55–1.74 Å; Se has 4 F at 1.68–2.02 Å.
By those neighbours, the Y polyhedra share edges with one another and form isolated groups; no two Si share an anion; no two Se share an anion. All the bonds between cations and anions together form sheets.

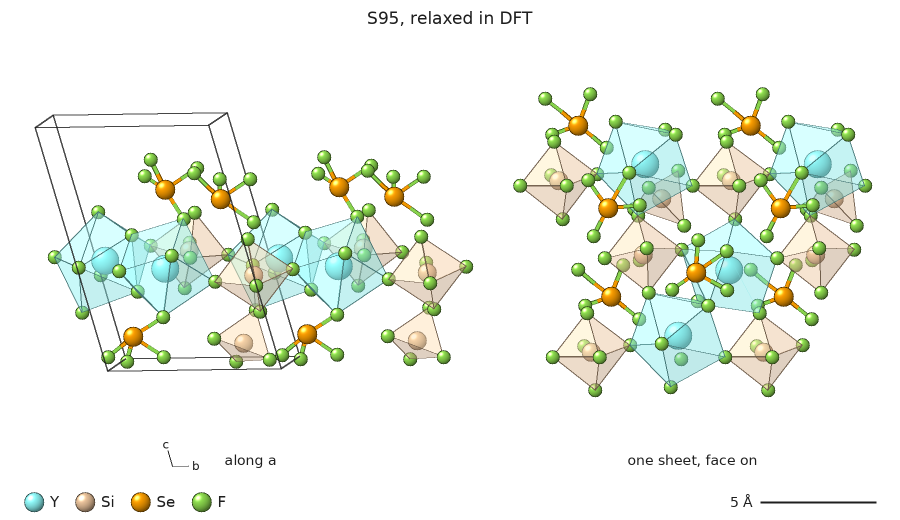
S95, relaxed in DFT, seen along a (left) and as one sheet, face on (right), with its conventional cell outlined. Polyhedra are drawn round Y and Si.

Volume 15.36 Å³/atom. Energy +8.7 meV/atom above DFT's lowest, where the learned potential had +4.0 above its own lowest of these.
On the final k-mesh, 3×3×2, the largest force is 0.025 eV/Å.
The gap is 5.73 eV, and the smallest direct one 5.74 eV.
The valence top lies at k = (0.000, 0.333, 0.000) in the calculated cell's axes, and is 78% F p, 12% Se s and 8% Se p. Its inverse masses along x, y and z are 0.20, 0.03 and 0.01 per electron mass.
The conduction bottom lies at k = (0.000, 0.000, 0.500) in the calculated cell's axes, and is 54% Se p, 32% F p, 9% Se d and 4% F s. Its inverse masses along x, y and z are 0.09, 0.05 and 0.09 per electron mass.
The relaxation and the bands in r²SCAN+rVV10 took 2159 s on 60 CPU cores (Intel(R) Xeon(R) Processor).
In our DFT code, on that code's own k-mesh, r²SCAN without rVV10 gives a gap of 5.75 eV and the hybrid with 48.6% exact exchange 10.40 eV. That share is 1/ε∞, with ε∞ = 2.06 from r²SCAN's linear response for F2-1, since this one's own ε∞ wasn't calculated. Adding the shift gives 10.38 eV.
The density of states per eV and atom, smeared by 0.1 eV, against the energy in eV from the valence top. An orbital's share counts only what lies in the atoms' spheres. Energies with no states are left out. Columns: total, F p, Si s, Si p, Se p, Y d.
-7.4: 0.02 0.01 0.00 0.00 0.00 0.00
-7.2: 0.20 0.12 0.04 0.00 0.00 0.00
-7.0: 0.29 0.17 0.05 0.00 0.00 0.00
-6.8: 0.26 0.16 0.05 0.00 0.00 0.00
-6.6: 0.02 0.01 0.00 0.00 0.00 0.00
-6.2: 0.14 0.09 0.00 0.00 0.03 0.00
-6.0: 0.59 0.36 0.00 0.00 0.11 0.00
-5.8: 0.57 0.34 0.00 0.00 0.11 0.00
-5.6: 0.42 0.25 0.00 0.01 0.07 0.00
-5.4: 0.64 0.38 0.00 0.03 0.08 0.01
-5.2: 0.70 0.45 0.01 0.05 0.05 0.01
-5.0: 0.44 0.30 0.00 0.04 0.01 0.01
-4.8: 0.36 0.25 0.00 0.04 0.00 0.00
-4.6: 0.47 0.33 0.00 0.05 0.00 0.00
-4.4: 0.15 0.10 0.00 0.01 0.00 0.00
-4.2: 0.22 0.15 0.00 0.02 0.00 0.00
-4.0: 0.25 0.18 0.00 0.00 0.00 0.00
-3.8: 0.51 0.38 0.00 0.00 0.00 0.01
-3.6: 0.92 0.69 0.00 0.00 0.00 0.01
-3.4: 1.19 0.91 0.00 0.00 0.00 0.01
-3.2: 1.21 0.93 0.00 0.00 0.00 0.01
-3.0: 0.96 0.74 0.00 0.00 0.00 0.00
-2.8: 0.87 0.68 0.00 0.00 0.00 0.01
-2.6: 0.90 0.71 0.00 0.00 0.00 0.01
-2.4: 0.95 0.75 0.00 0.00 0.00 0.02
-2.2: 1.28 1.03 0.00 0.00 0.00 0.01
-2.0: 1.41 1.15 0.00 0.00 0.00 0.01
-1.8: 1.44 1.19 0.00 0.00 0.00 0.01
-1.6: 1.15 0.95 0.00 0.00 0.00 0.01
-1.4: 0.99 0.83 0.00 0.00 0.00 0.01
-1.2: 1.01 0.84 0.00 0.00 0.00 0.01
-1.0: 1.12 0.94 0.00 0.00 0.00 0.01
-0.8: 0.71 0.59 0.00 0.00 0.00 0.00
-0.6: 0.51 0.41 0.00 0.00 0.01 0.00
-0.4: 0.28 0.22 0.00 0.00 0.01 0.00
-0.2: 0.26 0.19 0.00 0.00 0.02 0.00
0.0: 0.26 0.18 0.00 0.00 0.02 0.00
0.2: 0.02 0.01 0.00 0.00 0.00 0.00
5.6: 0.08 0.02 0.00 0.00 0.03 0.00
5.8: 0.24 0.06 0.00 0.00 0.10 0.00
6.0: 0.37 0.09 0.00 0.00 0.15 0.00
6.2: 0.10 0.02 0.00 0.00 0.04 0.00
6.4: 0.01 0.00 0.00 0.00 0.00 0.00
6.6: 0.14 0.03 0.00 0.00 0.05 0.00
6.8: 0.21 0.06 0.00 0.00 0.08 0.01
7.0: 0.35 0.09 0.00 0.00 0.13 0.01
7.2: 0.09 0.02 0.00 0.00 0.03 0.00
7.4: 0.03 0.01 0.00 0.00 0.01 0.00
7.6: 0.18 0.04 0.00 0.00 0.06 0.00
7.8: 0.36 0.10 0.00 0.00 0.12 0.02
8.0: 0.40 0.08 0.00 0.00 0.08 0.13
8.2: 0.24 0.02 0.00 0.00 0.01 0.15
8.4: 0.10 0.01 0.00 0.00 0.00 0.06
8.6: 0.02 0.00 0.00 0.00 0.00 0.00
8.8: 0.14 0.02 0.01 0.00 0.00 0.05
9.0: 0.21 0.02 0.01 0.00 0.00 0.10
9.2: 0.33 0.03 0.01 0.00 0.00 0.19
9.4: 0.32 0.03 0.01 0.00 0.00 0.19
9.6: 0.23 0.02 0.00 0.00 0.00 0.14
9.8: 0.33 0.03 0.00 0.00 0.00 0.20
10.0: 0.33 0.03 0.00 0.00 0.00 0.19
10.2: 0.27 0.03 0.00 0.00 0.00 0.12
10.4: 0.27 0.03 0.00 0.00 0.00 0.12
10.6: 0.18 0.02 0.00 0.00 0.00 0.05
10.8: 0.25 0.03 0.00 0.00 0.00 0.09
11.0: 0.27 0.03 0.00 0.00 0.00 0.07
11.2: 0.16 0.02 0.00 0.00 0.00 0.02
11.4: 0.16 0.02 0.00 0.00 0.00 0.01
11.6: 0.20 0.02 0.00 0.01 0.00 0.01
11.8: 0.25 0.03 0.00 0.01 0.00 0.01
12.0: 0.23 0.03 0.01 0.01 0.00 0.01
12.2: 0.22 0.03 0.01 0.01 0.00 0.01
12.4: 0.31 0.04 0.01 0.02 0.00 0.01
12.6: 0.30 0.04 0.01 0.02 0.00 0.01
12.8: 0.25 0.03 0.01 0.01 0.00 0.01
13.0: 0.31 0.04 0.02 0.01 0.01 0.01
13.2: 0.27 0.04 0.02 0.01 0.00 0.01
13.4: 0.30 0.04 0.02 0.01 0.01 0.01
13.6: 0.36 0.05 0.03 0.01 0.01 0.01
13.8: 0.35 0.04 0.02 0.01 0.01 0.01
14.0: 0.35 0.04 0.01 0.01 0.01 0.00

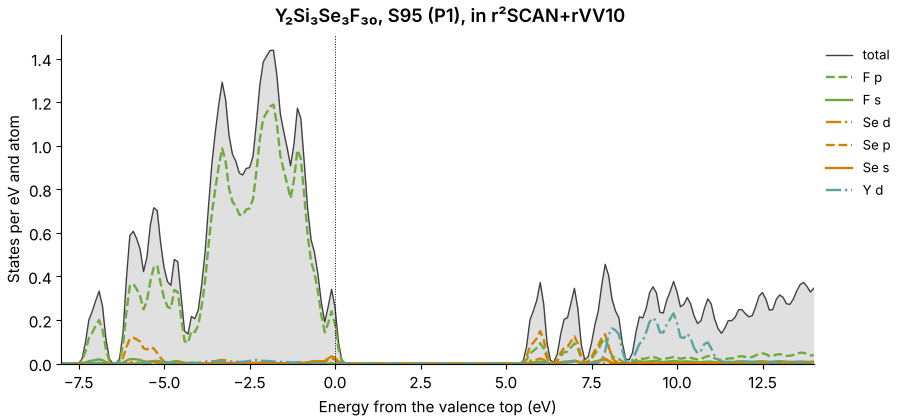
Density of states of S95, smeared by 0.1 eV. The gap on the k-mesh is 5.73 eV. The valence top has most weight on F p, and the conduction bottom on Se p. No bands along a path were calculated for this cell of 38 atoms.

S987, an ordered state, has 38 atoms in the cell that was calculated.
Relaxed:
P1; a 5.151, b 5.707, c 19.021, α 86.7, β 85.8, γ 89.4
Y 0.379 0.639 0.892
Y 0.801 0.156 0.873
Si 0.653 0.231 0.201
Si 0.116 0.660 0.328
Si 0.358 0.127 0.454
Se 0.835 0.721 0.051
Se 0.333 0.038 0.719
Se 0.730 0.553 0.595
F 0.903 0.517 0.667
F 0.213 0.769 0.751
F 0.159 0.030 0.646
F 0.591 0.893 0.669
F 0.162 0.619 0.002
F 0.480 0.205 0.379
F 0.013 0.681 0.550
F 0.525 0.928 0.489
F 0.822 0.291 0.561
F 0.356 0.346 0.500
F 0.468 0.385 0.650
F 0.167 0.979 0.891
F 0.524 0.380 0.816
F 0.611 0.885 0.816
F 0.018 0.167 0.762
F 0.193 0.542 0.257
F 0.458 0.043 0.236
F 0.542 0.348 0.133
F 0.924 0.118 0.181
F 0.693 0.424 0.254
F 0.987 0.651 0.127
F 0.578 0.855 0.101
F 0.975 0.991 0.038
F 0.582 0.361 0.952
F 0.654 0.860 0.950
F 0.012 0.488 0.872
F 0.370 0.736 0.361
F 0.972 0.481 0.382
F 0.937 0.878 0.314
F 0.074 0.040 0.448
Y has 7 F at 2.15–2.31 Å; Si has 4 F at 1.56–1.57 Å; Se has 4 F at 1.69–1.96 Å.
By those neighbours, the Y polyhedra share corners and edges with one another and form sheets; no two Si share an anion; no two Se share an anion. All the bonds between cations and anions together form isolated groups and sheets.
Volume 14.65 Å³/atom. Energy +28.9 meV/atom above DFT's lowest, where the learned potential had +22.2 above its own lowest of these.
On the final k-mesh, 5×4×2, the largest force is 0.034 eV/Å.
The gap is 5.34 eV, and the smallest direct one 5.37 eV.
The valence top lies at k = (0.000, 0.000, 0.500) in the calculated cell's axes, and is 74% F p, 14% Se s and 9% Se p. Its inverse masses along x, y and z are 0.10, 0.53 and 0.01 per electron mass.
The conduction bottom lies at k = (0.400, 0.000, 0.000) in the calculated cell's axes, and is 56% Se p, 30% F p, 8% Se d and 4% F s. Its inverse masses along x, y and z are 0.03, 0.16 and 0.00 per electron mass.
The relaxation and the bands in r²SCAN+rVV10 took 22.05 CPU core-hours.
In our DFT code, on that code's own k-mesh, r²SCAN without rVV10 gives a gap of 5.36 eV and the hybrid with 48.6% exact exchange 9.78 eV. That share is 1/ε∞, with ε∞ = 2.06 from r²SCAN's linear response for F2-1, since this one's own ε∞ wasn't calculated. Adding the shift gives 9.76 eV.

S99, an ordered state, has 38 atoms in the cell that was calculated.
Its relaxation, from the learned potential's structure, with the volume in Å³/atom, the pressure in GPa, the largest force in eV/Å and the energy in meV/atom above the last step's:
15.554 +1.88 1.222 +3.59
15.259 +2.30 1.253 +3.60
15.384 +0.49 0.386 +0.70
15.318 -0.08 0.133 +0.30
15.283 -0.08 0.261 +0.42
15.295 +0.06 0.081 +0.14
15.297 -0.01 0.079 +0.06
15.291 -0.07 0.072 +0.03
15.279 0.00 0.040 0.00
Relaxed:
P1; a 7.503, b 7.542, c 11.398, α 73.2, β 71.1, γ 78.8
Y 0.511 0.970 0.593
Y 0.148 0.361 0.576
Si 0.047 0.897 0.550
Si 0.610 0.439 0.619
Si 0.030 0.406 0.943
Se 0.994 0.709 0.281
Se 0.666 0.039 0.862
Se 0.438 0.086 0.282
F 0.820 0.468 0.007
F 0.553 0.896 0.788
F 0.329 0.228 0.168
F 0.602 0.924 0.393
F 0.736 0.829 0.950
F 0.581 0.654 0.646
F 0.953 0.890 0.703
F 0.718 0.520 0.467
F 0.090 0.205 0.014
F 0.144 0.903 0.392
F 0.215 0.742 0.182
F 0.160 0.547 0.938
F 0.637 0.219 0.597
F 0.269 0.860 0.567
F 0.959 0.543 0.221
F 0.903 0.879 0.170
F 0.831 0.927 0.526
F 0.508 0.352 0.774
F 0.630 0.206 0.210
F 0.407 0.227 0.460
F 0.446 0.053 0.965
F 0.516 0.920 0.198
F 0.051 0.406 0.799
F 0.749 0.150 0.948
F 0.827 0.385 0.652
F 0.135 0.495 0.379
F 0.047 0.662 0.579
F 0.052 0.132 0.516
F 0.251 0.115 0.700
F 0.393 0.481 0.591
Y has 8 F at 2.16–2.51 Å; Si has 4 or 6 F at 1.55–1.74 Å; Se has 4 F at 1.69–2.03 Å.
By those neighbours, the Y polyhedra share edges with one another and form isolated groups; no two Si share an anion; no two Se share an anion. All the bonds between cations and anions together form sheets.

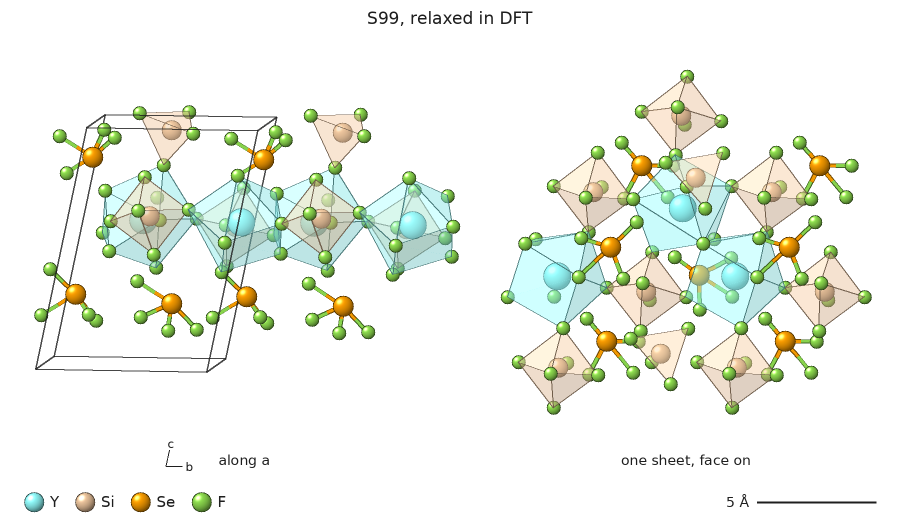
S99, relaxed in DFT, seen along a (left) and as one sheet, face on (right), with its conventional cell outlined. Polyhedra are drawn round Y and Si.

Volume 15.28 Å³/atom. Energy +9.0 meV/atom above DFT's lowest, where the learned potential had +4.1 above its own lowest of these.
On the final k-mesh, 4×3×3, the largest force is 0.039 eV/Å.
The gap is 5.59 eV, and direct to within 0.005 eV.
The valence top lies at k = (0.000, 0.333, 0.000) in the calculated cell's axes, and is 78% F p, 12% Se s and 8% Se p. Its inverse masses along x, y and z are 0.18, 0.03 and 0.03 per electron mass.
The conduction bottom lies at k = (0.000, -0.333, 0.333) in the calculated cell's axes, and is 53% Se p, 32% F p, 9% Se d and 3% F s. Its inverse masses along x, y and z are 0.03, 0.01 and 0.01 per electron mass.
The relaxation and the bands in r²SCAN+rVV10 took 1791 s on 60 CPU cores (Intel(R) Xeon(R) Processor).
In our DFT code, on that code's own k-mesh, r²SCAN without rVV10 gives a gap of 5.61 eV and the hybrid with 48.6% exact exchange 10.28 eV. That share is 1/ε∞, with ε∞ = 2.06 from r²SCAN's linear response for F2-1, since this one's own ε∞ wasn't calculated. Adding the shift gives 10.26 eV.
The density of states per eV and atom, smeared by 0.1 eV, against the energy in eV from the valence top. An orbital's share counts only what lies in the atoms' spheres. Energies with no states are left out. Columns: total, F p, Si s, Se p, Y d.
-7.4: 0.01 0.01 0.00 0.00 0.00
-7.2: 0.20 0.12 0.04 0.00 0.00
-7.0: 0.43 0.26 0.08 0.00 0.00
-6.8: 0.14 0.08 0.03 0.00 0.00
-6.4: 0.03 0.02 0.00 0.01 0.00
-6.2: 0.29 0.18 0.00 0.06 0.00
-6.0: 0.61 0.37 0.00 0.12 0.00
-5.8: 0.49 0.29 0.00 0.10 0.00
-5.6: 0.39 0.23 0.00 0.06 0.00
-5.4: 0.68 0.41 0.00 0.08 0.01
-5.2: 0.68 0.44 0.00 0.04 0.01
-5.0: 0.45 0.31 0.00 0.01 0.01
-4.8: 0.39 0.28 0.00 0.00 0.00
-4.6: 0.31 0.22 0.00 0.00 0.00
-4.4: 0.28 0.19 0.00 0.00 0.00
-4.2: 0.15 0.10 0.00 0.00 0.00
-4.0: 0.24 0.17 0.00 0.00 0.00
-3.8: 0.57 0.43 0.00 0.00 0.01
-3.6: 1.12 0.85 0.00 0.00 0.01
-3.4: 1.22 0.93 0.00 0.00 0.01
-3.2: 1.13 0.87 0.00 0.00 0.01
-3.0: 1.03 0.80 0.00 0.00 0.00
-2.8: 0.77 0.60 0.00 0.00 0.01
-2.6: 0.90 0.71 0.00 0.00 0.01
-2.4: 0.93 0.74 0.00 0.00 0.01
-2.2: 1.42 1.15 0.00 0.00 0.01
-2.0: 1.38 1.13 0.00 0.00 0.01
-1.8: 1.32 1.09 0.00 0.00 0.01
-1.6: 1.13 0.94 0.00 0.00 0.01
-1.4: 1.04 0.86 0.00 0.00 0.01
-1.2: 1.06 0.89 0.00 0.00 0.01
-1.0: 0.95 0.80 0.00 0.00 0.01
-0.8: 0.81 0.67 0.00 0.01 0.00
-0.6: 0.48 0.40 0.00 0.01 0.00
-0.4: 0.11 0.09 0.00 0.00 0.00
-0.2: 0.26 0.18 0.00 0.02 0.00
0.0: 0.24 0.16 0.00 0.02 0.00
0.2: 0.02 0.01 0.00 0.00 0.00
5.4: 0.03 0.01 0.00 0.01 0.00
5.6: 0.21 0.05 0.00 0.08 0.00
5.8: 0.04 0.01 0.00 0.02 0.00
6.0: 0.30 0.07 0.00 0.12 0.00
6.2: 0.21 0.05 0.00 0.08 0.00
6.4: 0.09 0.02 0.00 0.03 0.00
6.6: 0.17 0.04 0.00 0.06 0.01
6.8: 0.16 0.04 0.00 0.06 0.00
7.0: 0.33 0.09 0.00 0.12 0.01
7.2: 0.04 0.01 0.00 0.01 0.00
7.4: 0.08 0.02 0.00 0.03 0.00
7.6: 0.21 0.05 0.00 0.07 0.00
7.8: 0.42 0.11 0.00 0.14 0.03
8.0: 0.31 0.04 0.00 0.04 0.15
8.2: 0.21 0.02 0.00 0.01 0.13
8.4: 0.09 0.01 0.00 0.00 0.05
8.6: 0.08 0.01 0.00 0.00 0.03
8.8: 0.18 0.02 0.01 0.01 0.07
9.0: 0.15 0.01 0.00 0.00 0.08
9.2: 0.34 0.03 0.01 0.00 0.20
9.4: 0.36 0.03 0.01 0.00 0.23
9.6: 0.24 0.02 0.00 0.00 0.15
9.8: 0.29 0.02 0.00 0.00 0.17
10.0: 0.31 0.03 0.00 0.00 0.17
10.2: 0.24 0.02 0.00 0.00 0.09
10.4: 0.30 0.03 0.00 0.00 0.12
10.6: 0.21 0.02 0.00 0.00 0.06
10.8: 0.28 0.03 0.00 0.00 0.10
11.0: 0.21 0.02 0.00 0.00 0.06
11.2: 0.17 0.02 0.00 0.00 0.02
11.4: 0.18 0.02 0.00 0.00 0.01
11.6: 0.21 0.03 0.00 0.00 0.01
11.8: 0.21 0.03 0.00 0.00 0.01
12.0: 0.21 0.03 0.01 0.00 0.01
12.2: 0.27 0.04 0.01 0.00 0.01
12.4: 0.31 0.04 0.01 0.00 0.01
12.6: 0.30 0.04 0.01 0.00 0.01
12.8: 0.29 0.04 0.01 0.00 0.01
13.0: 0.30 0.04 0.02 0.00 0.01
13.2: 0.29 0.04 0.02 0.01 0.01
13.4: 0.31 0.04 0.02 0.01 0.01
13.6: 0.34 0.05 0.03 0.01 0.01
13.8: 0.32 0.04 0.02 0.01 0.00
14.0: 0.30 0.03 0.01 0.01 0.00

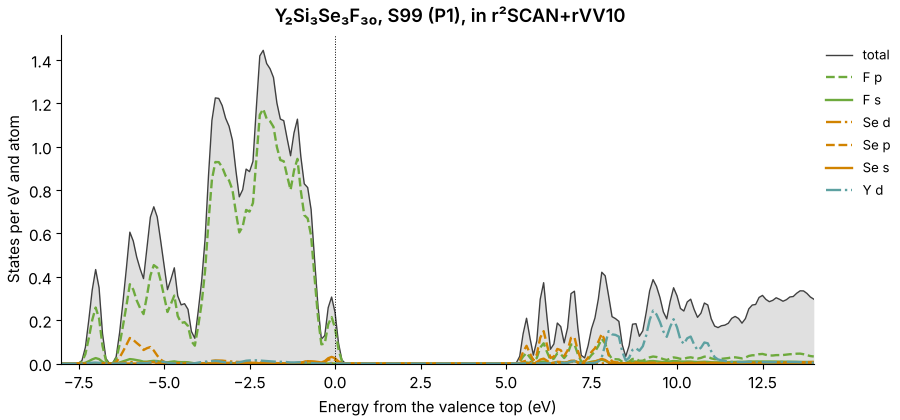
Density of states of S99, smeared by 0.1 eV. The gap on the k-mesh is 5.59 eV. The valence top has most weight on F p, and the conduction bottom on Se p. No bands along a path were calculated for this cell of 38 atoms.

S995, an ordered state, has 38 atoms in the cell that was calculated.
Relaxed:
P1; a 5.147, b 5.703, c 18.750, α 87.2, β 85.3, γ 89.5
Y 0.392 0.645 0.893
Y 0.815 0.163 0.873
Si 0.594 0.253 0.198
Si 0.034 0.631 0.342
Si 0.404 0.125 0.449
Se 0.843 0.729 0.054
Se 0.351 0.035 0.718
Se 0.764 0.550 0.588
F 0.941 0.519 0.660
F 0.224 0.770 0.752
F 0.175 0.027 0.645
F 0.603 0.878 0.667
F 0.176 0.631 0.006
F 0.587 0.146 0.378
F 0.037 0.696 0.542
F 0.502 0.921 0.499
F 0.872 0.294 0.551
F 0.410 0.360 0.489
F 0.513 0.366 0.643
F 0.181 0.986 0.893
F 0.539 0.385 0.816
F 0.625 0.890 0.815
F 0.039 0.173 0.762
F 0.942 0.833 0.291
F 0.425 0.049 0.235
F 0.488 0.346 0.126
F 0.884 0.174 0.183
F 0.584 0.465 0.249
F 0.982 0.663 0.133
F 0.577 0.859 0.102
F 0.981 0.000 0.043
F 0.592 0.367 0.954
F 0.669 0.867 0.952
F 0.023 0.495 0.874
F 0.305 0.691 0.369
F 0.067 0.396 0.303
F 0.831 0.595 0.408
F 0.117 0.086 0.431
Y has 7 F at 2.15–2.30 Å; Si has 4 F at 1.55–1.57 Å; Se has 4 F at 1.69–1.96 Å.
By those neighbours, the Y polyhedra share corners and edges with one another and form sheets; no two Si share an anion; no two Se share an anion. All the bonds between cations and anions together form isolated groups and sheets.
Volume 14.42 Å³/atom. Energy +28.2 meV/atom above DFT's lowest, where the learned potential had +22.3 above its own lowest of these.
On the final k-mesh, 5×4×2, the largest force is 0.034 eV/Å.
The gap is 5.33 eV, and the smallest direct one 5.35 eV.
The valence top lies at k = (0.000, 0.000, 0.500) in the calculated cell's axes, and is 74% F p, 14% Se s and 9% Se p. Its inverse masses along x, y and z are 0.13, 0.50 and 0.01 per electron mass.
The conduction bottom lies at k = (0.400, 0.000, 0.000) in the calculated cell's axes, and is 56% Se p, 30% F p, 8% Se d and 4% F s. Its inverse masses along x, y and z are 0.03, 0.14 and 0.01 per electron mass.
The relaxation and the bands in r²SCAN+rVV10 took 1627 s on 60 CPU cores (Intel(R) Xeon(R) Processor).
In our DFT code, on that code's own k-mesh, r²SCAN without rVV10 gives a gap of 5.35 eV and the hybrid with 48.6% exact exchange 9.78 eV. That share is 1/ε∞, with ε∞ = 2.06 from r²SCAN's linear response for F2-1, since this one's own ε∞ wasn't calculated. Adding the shift gives 9.77 eV.
